# The search for the structures of Y2Ta2Po (part 1 of 3)

Y2Ta2Po is treated as an alloy, with no charges. A search relaxed 10453 starts, in cells of up to 60 atoms, and found 906 distinct states, numbered from the lowest. These energies come from the open learned potential PET-MAD (pet-mad-s v1.6.0), an open potential that learned r²SCAN, not from DFT, and are for static structures at zero pressure. They are in meV per atom above the lowest state. A structure is given by its space group, its conventional cell in Å and degrees, and one atom of each site, with its Wyckoff position and fractional coordinates. Wave vectors and meshes refer to the primitive cell that was calculated, which isn't always the one printed. An atom's neighbours are those within 1.2 times the distance of its nearest, with each distance scaled by the two atoms' covalent radii, and any within the sum of those radii.

## The course of the search

Of the states, 2 lie within 5 meV/atom of the lowest, 2 within 10, 2 within 25, 5 within 50 and 106 within 100. After the first search, 3 more lineages each began from starts of their own, and then all were merged. Before the merger the first search ended at +2.3 meV/atom, and the others at 0.0, +2.4 and 0.0. No start reached the lowest state directly: it came from changing or reordering another. Within 50 meV/atom of it, starts reached 4 states, 0 of them only once and 0 twice. By the Chao1 estimate about 0 more in that range were missed.

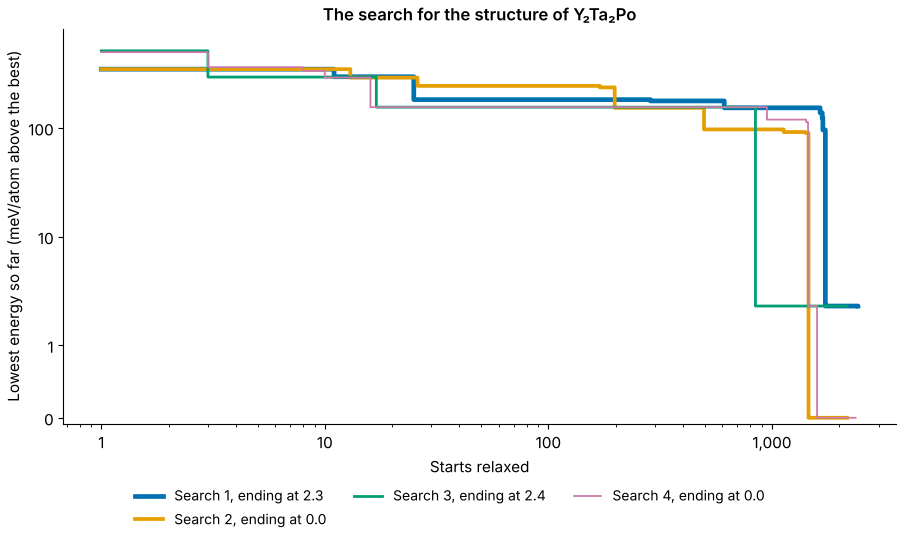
The lowest energy against the number of starts in 4 independent searches, which ended at 2.3, 0.0, 2.4 and 0.0 meV/atom above the lowest state. The curves use each state's final energy, so a curve can fall below the end that its search recorded. They were then merged, and 1,320 more starts, not shown, found nothing lower. The energy axis is linear up to 1 meV/atom and logarithmic above.

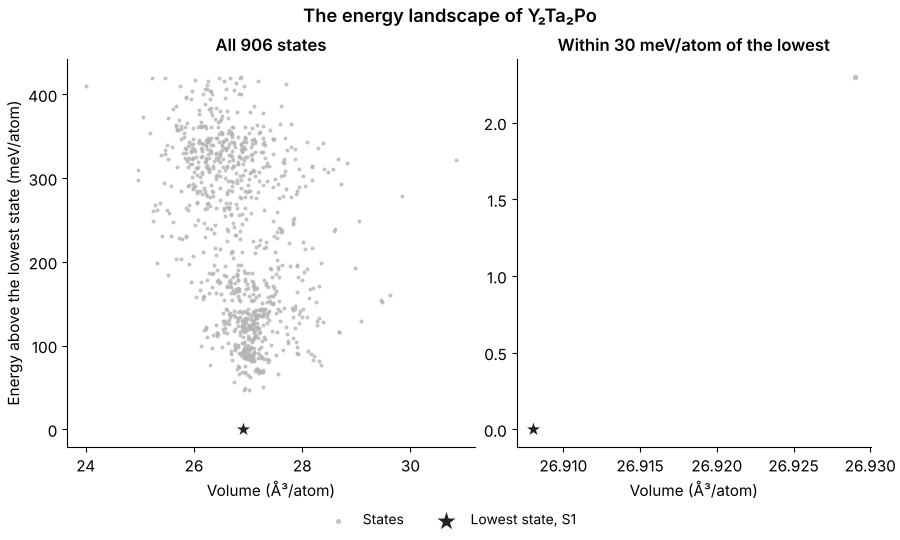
The energy and volume of the 906 states that the search relaxed fully, of which 2 lie within 30 meV/atom of the lowest. The lowest, S1, has space group P1 and 26.91 Å³/atom. Only the lower starts were followed to the end, so high states are under-counted.

## The low-lying structures

S1, with 10 atoms in the cell that was calculated:
P1; a 4.251, b 6.033, c 10.704, α 90.0, β 101.4, γ 90.0
Y 0.346 0.898 0.778
Y 0.558 0.396 0.202
Y 0.793 0.397 0.673
Y 0.110 0.897 0.306
Ta 0.952 0.647 0.990
Ta 0.952 0.146 0.990
Ta 0.495 0.896 0.076
Ta 0.409 0.397 0.904
Po 0.169 0.397 0.426
Po 0.734 0.897 0.554
Y has 12 or 13 neighbours at 3.12–3.86 Å; Ta has 9 or 10 neighbours at 2.76–3.43 Å (uncounted ones from 3.52); Po has 6 neighbours at 3.17–3.36 Å.
Volume 26.91 Å³/atom. Energy 0.0 meV/atom.

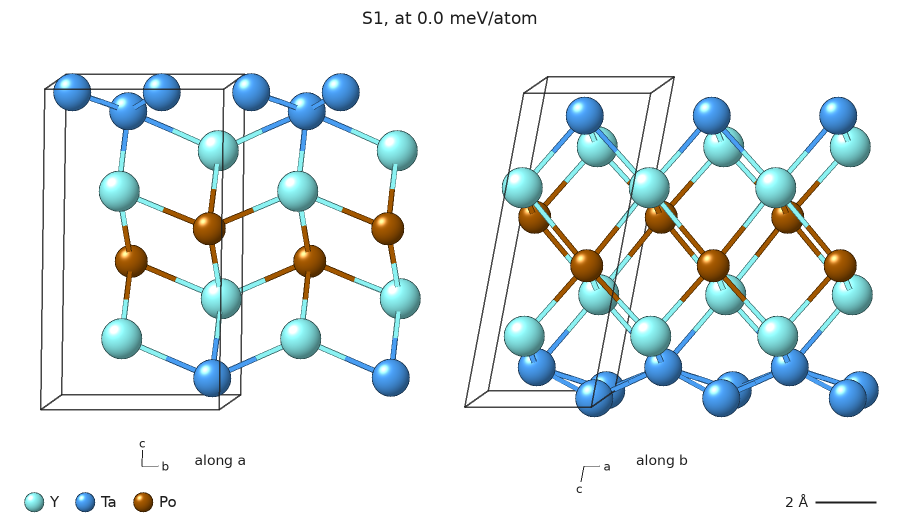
S1, at 0.0 meV/atom, seen along a (left) and along b (right), with its conventional cell outlined.

S2, with 10 atoms in the cell that was calculated:
Cm; a 20.978, b 4.259, c 6.028, α 90.0, β 90.0, γ 90.0
Y 2a 0.342 0.000 0.750
Y 2a 0.107 0.000 0.750
Y 2a 0.394 0.500 0.250
Y 2a 0.159 0.500 0.250
Ta 2a 0.458 0.500 0.750
Ta 2a 0.001 0.500 0.000
Ta 2a 0.001 0.500 0.499
Ta 2a 0.044 0.000 0.250
Po 2a 0.219 0.500 0.751
Po 2a 0.282 0.000 0.250
Y has 12 or 13 neighbours at 3.12–3.85 Å; Ta has 9 or 10 neighbours at 2.76–3.43 Å (uncounted ones from 3.51); Po has 6 neighbours at 3.17–3.36 Å.
Volume 26.93 Å³/atom. Energy +2.3 meV/atom.

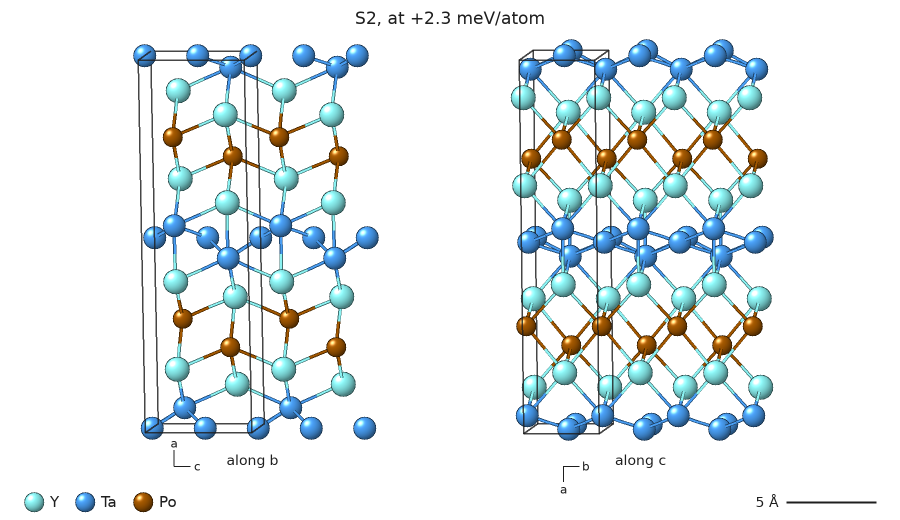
S2, at +2.3 meV/atom, seen along b (left) and along c (right), with its conventional cell outlined.

S3, with 60 atoms in the cell that was calculated:
P1; a 6.037, b 12.936, c 20.762, α 89.8, β 89.2, γ 89.8
Y 0.358 0.369 0.642
Y 0.859 0.537 0.593
Y 0.848 0.369 0.856
Y 0.345 0.869 0.907
Y 0.357 0.702 0.642
Y 0.357 0.039 0.643
Y 0.861 0.203 0.591
Y 0.857 0.873 0.594
Y 0.344 0.535 0.907
Y 0.344 0.203 0.908
Y 0.848 0.702 0.856
Y 0.848 0.037 0.857
Y 0.337 0.200 0.145
Y 0.330 0.537 0.144
Y 0.349 0.034 0.408
Y 0.858 0.560 0.360
Y 0.841 0.701 0.091
Y 0.842 0.033 0.091
Y 0.824 0.370 0.095
Y 0.345 0.867 0.142
Y 0.848 0.872 0.357
Y 0.414 0.361 0.405
Y 0.355 0.709 0.411
Y 0.073 0.366 0.274
Ta 0.102 0.535 0.748
Ta 0.854 0.038 0.707
Ta 0.602 0.535 0.748
Ta 0.350 0.037 0.792
Ta 0.102 0.870 0.750
Ta 0.854 0.369 0.706
Ta 0.603 0.204 0.750
Ta 0.350 0.702 0.791
Ta 0.602 0.870 0.749
Ta 0.350 0.370 0.792
Ta 0.102 0.204 0.750
Ta 0.853 0.703 0.707
Ta 0.383 0.189 0.294
Ta 0.818 0.196 0.210
Ta 0.601 0.711 0.250
Ta 0.823 0.165 0.340
Ta 0.094 0.701 0.250
Ta 0.807 0.539 0.211
Ta 0.088 0.034 0.254
Ta 0.336 0.866 0.294
Ta 0.387 0.545 0.292
Ta 0.596 0.024 0.250
Ta 0.856 0.867 0.205
Ta 0.578 0.365 0.248
Po 0.342 0.701 0.031
Po 0.356 0.873 0.532
Po 0.840 0.534 0.968
Po 0.342 0.035 0.032
Po 0.853 0.045 0.463
Po 0.363 0.531 0.527
Po 0.905 0.347 0.438
Po 0.840 0.203 0.969
Po 0.366 0.204 0.530
Po 0.857 0.710 0.474
Po 0.332 0.368 0.033
Po 0.843 0.868 0.968
Y has 10 to 13 neighbours at 2.98–4.02 Å (uncounted ones from 3.52); Ta has 7 to 12 neighbours at 2.65–3.60 Å (uncounted ones from 3.15); Po has 5 or 6 neighbours at 2.98–3.56 Å.
Volume 27.02 Å³/atom. Energy +46.4 meV/atom.

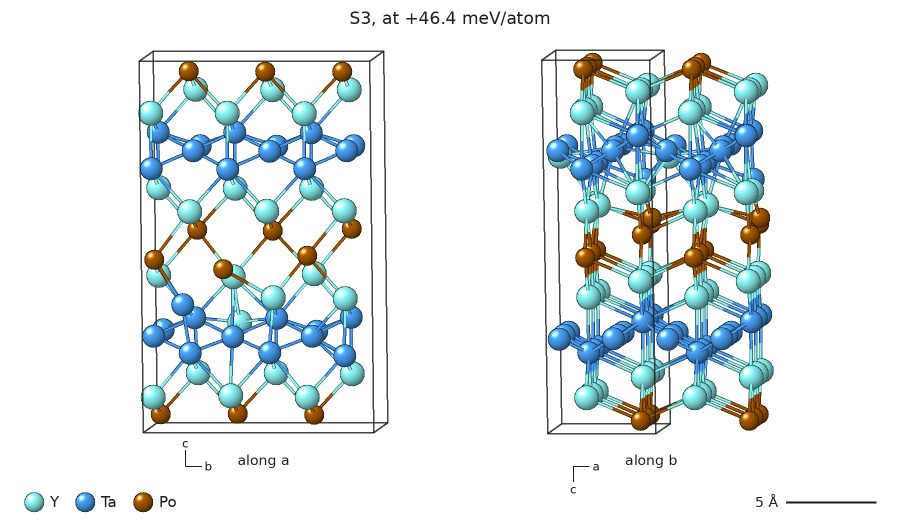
S3, at +46.4 meV/atom, seen along a (left) and along b (right), with its conventional cell outlined.

S4, with 60 atoms in the cell that was calculated:
P1; a 6.030, b 12.839, c 20.860, α 89.8, β 90.0, γ 90.0
Y 0.001 0.962 0.357
Y 0.500 0.463 0.407
Y 0.499 0.963 0.143
Y 0.000 0.467 0.092
Y 0.000 0.632 0.357
Y 0.000 0.298 0.355
Y 0.500 0.798 0.409
Y 0.500 0.130 0.406
Y 0.000 0.798 0.091
Y 0.000 0.132 0.092
Y 0.499 0.633 0.144
Y 0.499 0.299 0.143
Y 0.000 0.802 0.853
Y 0.001 0.463 0.855
Y 0.000 0.984 0.584
Y 0.499 0.464 0.642
Y 0.500 0.630 0.903
Y 0.500 0.300 0.910
Y 0.500 0.968 0.907
Y 0.001 0.133 0.858
Y 0.999 0.804 0.694
Y 0.499 0.129 0.644
Y 0.001 0.615 0.589
Y 0.000 0.296 0.592
Ta 0.749 0.798 0.250
Ta 0.500 0.298 0.292
Ta 0.250 0.798 0.250
Ta 0.000 0.298 0.207
Ta 0.750 0.465 0.250
Ta 0.500 0.964 0.293
Ta 0.250 0.131 0.250
Ta 0.000 0.632 0.207
Ta 0.250 0.465 0.250
Ta 0.000 0.964 0.207
Ta 0.750 0.131 0.250
Ta 0.500 0.632 0.294
Ta 0.500 0.801 0.788
Ta 0.248 0.296 0.749
Ta 0.499 0.769 0.660
Ta 0.751 0.297 0.749
Ta 0.500 0.459 0.792
Ta 0.748 0.974 0.756
Ta 0.000 0.129 0.706
Ta 0.741 0.625 0.746
Ta 0.000 0.460 0.705
Ta 0.252 0.974 0.756
Ta 0.500 0.135 0.795
Ta 0.258 0.625 0.746
Po 0.000 0.632 0.965
Po 0.000 0.132 0.466
Po 0.500 0.797 0.030
Po 0.000 0.300 0.969
Po 0.500 0.941 0.547
Po 0.000 0.462 0.468
Po 0.500 0.640 0.538
Po 0.500 0.132 0.032
Po 0.000 0.797 0.471
Po 0.500 0.294 0.531
Po 0.000 0.964 0.969
Po 0.500 0.468 0.031
Y has 8 to 13 neighbours at 2.96–3.88 Å (uncounted ones from 3.56); Ta has 6 to 11 neighbours at 2.68–3.60 Å (uncounted ones from 3.23); Po has 5 or 6 neighbours at 3.03–3.56 Å.
Volume 26.92 Å³/atom. Energy +47.1 meV/atom.

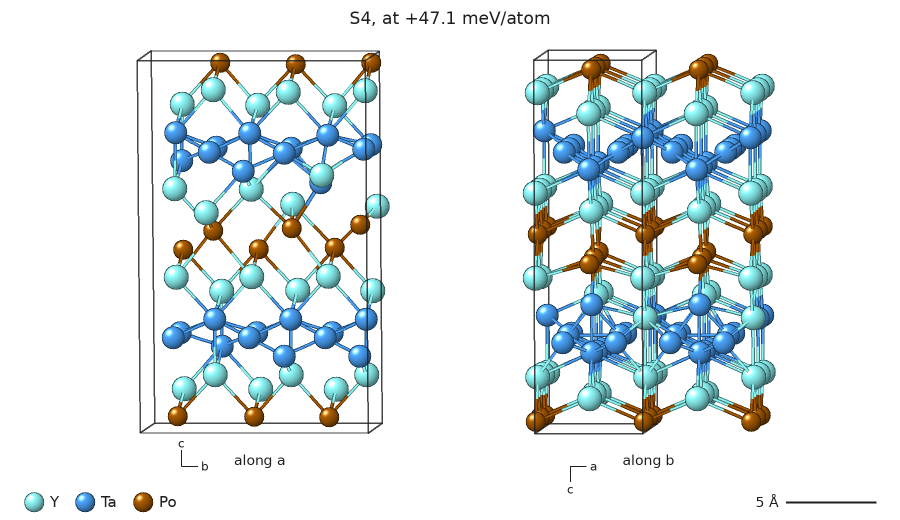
S4, at +47.1 meV/atom, seen along a (left) and along b (right), with its conventional cell outlined.

S5, with 60 atoms in the cell that was calculated:
P1; a 6.027, b 12.850, c 20.871, α 90.1, β 90.1, γ 90.0
Y 0.352 0.633 0.358
Y 0.851 0.465 0.407
Y 0.851 0.632 0.144
Y 0.350 0.129 0.093
Y 0.352 0.297 0.356
Y 0.352 0.963 0.358
Y 0.851 0.798 0.410
Y 0.851 0.132 0.408
Y 0.350 0.464 0.093
Y 0.350 0.797 0.092
Y 0.850 0.296 0.144
Y 0.851 0.963 0.144
Y 0.349 0.794 0.854
Y 0.350 0.462 0.859
Y 0.350 0.980 0.590
Y 0.850 0.466 0.644
Y 0.849 0.295 0.911
Y 0.849 0.966 0.904
Y 0.850 0.627 0.908
Y 0.350 0.132 0.856
Y 0.345 0.790 0.695
Y 0.849 0.131 0.643
Y 0.353 0.611 0.584
Y 0.350 0.299 0.593
Ta 0.102 0.465 0.251
Ta 0.852 0.964 0.294
Ta 0.600 0.465 0.251
Ta 0.351 0.963 0.208
Ta 0.102 0.130 0.251
Ta 0.852 0.631 0.294
Ta 0.601 0.797 0.251
Ta 0.351 0.297 0.208
Ta 0.600 0.130 0.251
Ta 0.351 0.631 0.208
Ta 0.102 0.797 0.251
Ta 0.852 0.298 0.293
Ta 0.848 0.795 0.789
Ta 0.597 0.299 0.749
Ta 0.845 0.828 0.661
Ta 0.102 0.299 0.749
Ta 0.849 0.460 0.795
Ta 0.089 0.970 0.747
Ta 0.348 0.135 0.705
Ta 0.097 0.621 0.757
Ta 0.350 0.466 0.707
Ta 0.606 0.970 0.747
Ta 0.849 0.136 0.793
Ta 0.601 0.622 0.756
Po 0.349 0.295 0.970
Po 0.350 0.132 0.468
Po 0.850 0.463 0.033
Po 0.349 0.963 0.965
Po 0.850 0.955 0.539
Po 0.350 0.462 0.467
Po 0.852 0.654 0.548
Po 0.850 0.798 0.031
Po 0.351 0.798 0.472
Po 0.850 0.300 0.532
Po 0.349 0.631 0.969
Po 0.849 0.128 0.032
Y has 8 to 13 neighbours at 2.95–3.88 Å (uncounted ones from 3.56); Ta has 6 to 11 neighbours at 2.67–3.60 Å (uncounted ones from 3.25); Po has 5 or 6 neighbours at 3.02–3.56 Å.
Volume 26.94 Å³/atom. Energy +49.4 meV/atom.

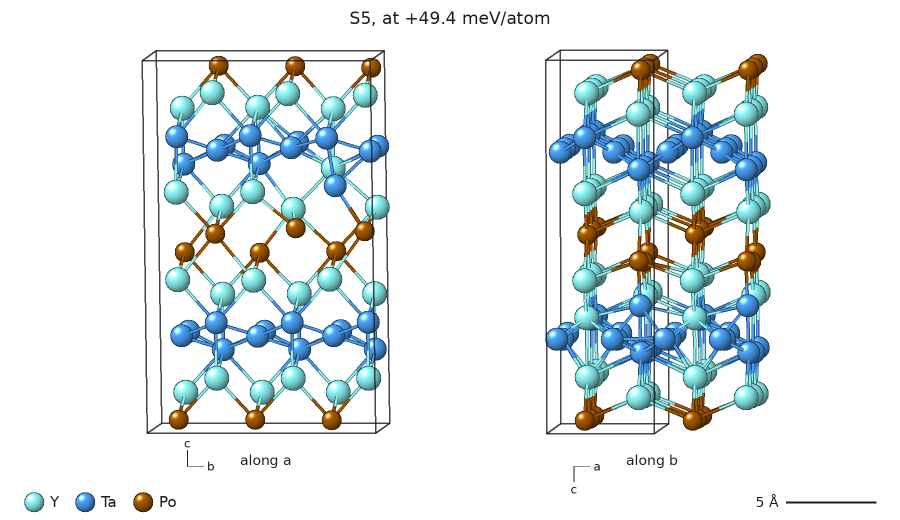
S5, at +49.4 meV/atom, seen along a (left) and along b (right), with its conventional cell outlined.

S6, with 40 atoms in the cell that was calculated:
P1; a 4.353, b 11.864, c 21.123, α 89.2, β 90.0, γ 90.0
Y 0.167 0.871 0.139
Y 0.666 0.367 0.407
Y 0.167 0.117 0.365
Y 0.668 0.359 0.637
Y 0.166 0.862 0.902
Y 0.167 0.612 0.593
Y 0.667 0.602 0.859
Y 0.665 0.309 0.004
Y 0.166 0.375 0.148
Y 0.667 0.865 0.406
Y 0.667 0.615 0.103
Y 0.167 0.618 0.356
Y 0.667 0.858 0.643
Y 0.167 0.348 0.879
Y 0.167 0.109 0.592
Y 0.666 0.107 0.849
Ta 0.167 0.874 0.290
Ta 0.667 0.993 0.253
Ta 0.666 0.244 0.259
Ta 0.166 0.118 0.221
Ta 0.667 0.359 0.783
Ta 0.167 0.485 0.747
Ta 0.167 0.729 0.756
Ta 0.667 0.611 0.708
Ta 0.166 0.364 0.294
Ta 0.666 0.494 0.249
Ta 0.667 0.747 0.247
Ta 0.167 0.623 0.210
Ta 0.667 0.855 0.791
Ta 0.167 0.982 0.748
Ta 0.167 0.232 0.741
Ta 0.667 0.105 0.703
Po 0.666 0.836 0.018
Po 0.667 0.615 0.466
Po 0.668 0.147 0.125
Po 0.168 0.364 0.529
Po 0.166 0.515 0.994
Po 0.667 0.112 0.472
Po 0.168 0.860 0.532
Po 0.166 0.124 0.965
Y has 10 to 13 neighbours at 2.98–4.08 Å (uncounted ones from 3.51); Ta has 9 to 12 neighbours at 2.70–3.57 Å (uncounted ones from 3.24); Po has 5 to 8 neighbours at 2.98–3.73 Å.
Volume 27.27 Å³/atom. Energy +50.9 meV/atom.

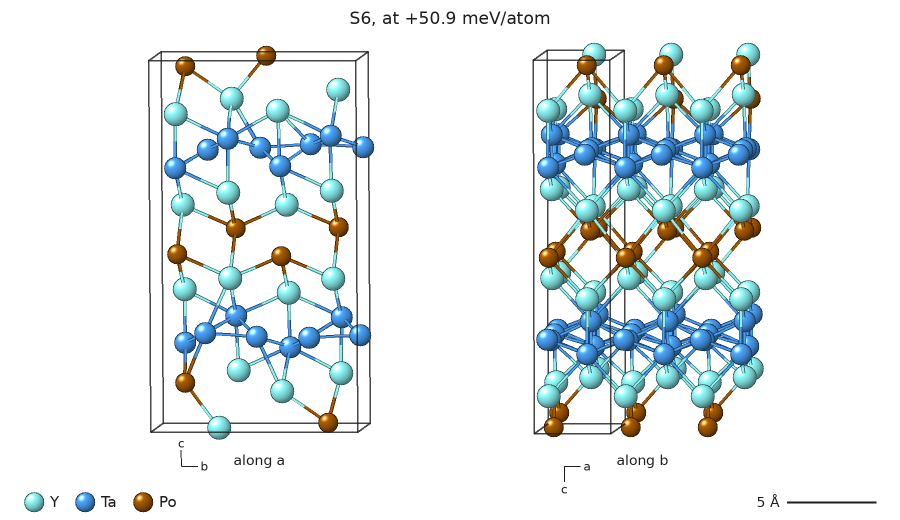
S6, at +50.9 meV/atom, seen along a (left) and along b (right), with its conventional cell outlined.

S7, with 40 atoms in the cell that was calculated:
P1; a 7.441, b 7.445, c 20.267, α 87.4, β 79.4, γ 75.8
Y 0.550 0.750 0.400
Y 0.434 0.998 0.130
Y 0.497 0.550 0.907
Y 0.927 0.250 0.645
Y 0.904 0.051 0.093
Y 0.950 0.750 0.600
Y 0.063 0.498 0.871
Y 0.570 0.251 0.360
Y 0.567 0.002 0.870
Y 0.450 0.250 0.600
Y 0.072 0.750 0.355
Y 0.505 0.450 0.093
Y 0.937 0.503 0.130
Y 0.050 0.250 0.400
Y 0.429 0.749 0.640
Y 0.097 0.949 0.907
Ta 0.646 0.250 0.210
Ta 0.245 0.127 0.757
Ta 0.355 0.749 0.791
Ta 0.502 0.628 0.243
Ta 0.642 0.999 0.717
Ta 0.151 0.751 0.199
Ta 0.007 0.124 0.243
Ta 0.994 0.876 0.757
Ta 0.850 0.250 0.801
Ta 0.498 0.372 0.757
Ta 0.141 0.499 0.717
Ta 0.749 0.623 0.757
Ta 0.358 0.000 0.283
Ta 0.858 0.500 0.284
Ta 0.251 0.377 0.243
Ta 0.755 0.872 0.243
Po 0.750 0.750 0.000
Po 0.228 0.750 0.044
Po 0.232 0.002 0.531
Po 0.766 0.998 0.469
Po 0.250 0.250 0.000
Po 0.772 0.250 0.956
Po 0.264 0.503 0.469
Po 0.735 0.498 0.531
Y has 9 to 13 neighbours at 2.92–3.83 Å (uncounted ones from 3.38); Ta has 11 or 12 neighbours at 2.81–3.60 Å; Po has 6 to 8 neighbours at 2.92–3.51 Å.
Volume 26.75 Å³/atom. Energy +56.7 meV/atom.

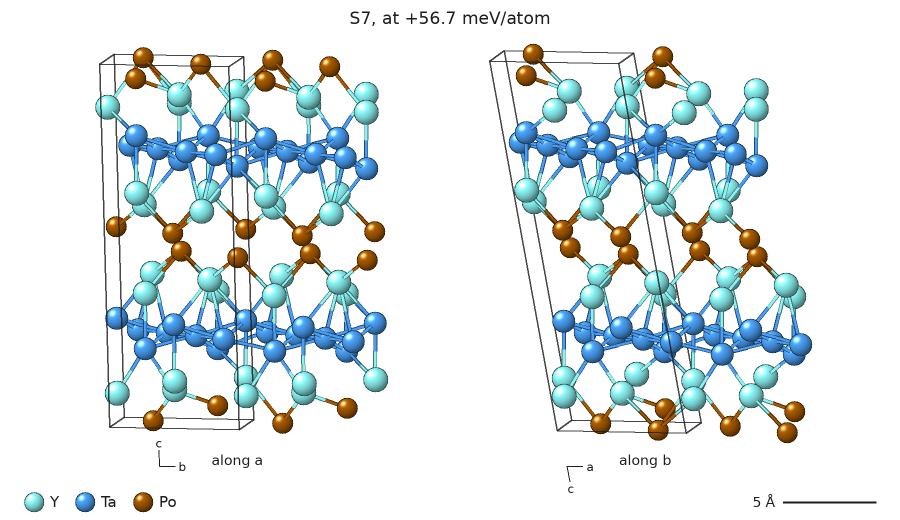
S7, at +56.7 meV/atom, seen along a (left) and along b (right), with its conventional cell outlined.

S8, with 30 atoms in the cell that was calculated:
P1; a 4.358, b 10.692, c 17.774, α 90.0, β 90.0, γ 101.7
Y 0.568 0.134 0.169
Y 0.876 0.753 0.670
Y 0.119 0.237 0.334
Y 0.328 0.658 0.834
Y 0.567 0.134 0.831
Y 0.878 0.754 0.330
Y 0.115 0.231 0.000
Y 0.350 0.699 0.500
Y 0.001 0.002 0.500
Y 0.879 0.760 0.000
Y 0.117 0.236 0.666
Y 0.329 0.658 0.166
Ta 0.265 0.531 0.666
Ta 0.719 0.438 0.749
Ta 0.722 0.445 0.916
Ta 0.179 0.359 0.832
Ta 0.267 0.532 0.334
Ta 0.738 0.475 0.416
Ta 0.737 0.475 0.584
Ta 0.204 0.408 0.500
Ta 0.265 0.529 0.000
Ta 0.722 0.445 0.084
Ta 0.720 0.439 0.251
Ta 0.180 0.359 0.167
Po 0.944 0.888 0.170
Po 0.490 0.978 0.361
Po 0.943 0.888 0.829
Po 0.504 0.009 0.000
Po 0.614 0.225 0.501
Po 0.488 0.977 0.639
Y has 10 to 14 neighbours at 3.05–4.36 Å (uncounted ones from 3.50); Ta has 9 to 12 neighbours at 2.68–3.59 Å (uncounted ones from 3.47); Po has 6 to 10 neighbours at 2.90–3.83 Å (uncounted ones from 3.57, among them Po).
Volume 27.03 Å³/atom. Energy +62.7 meV/atom.

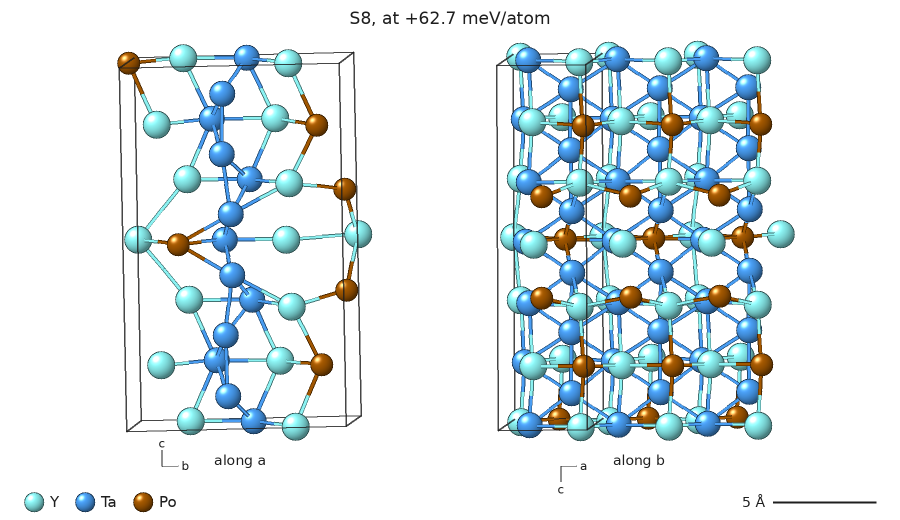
S8, at +62.7 meV/atom, seen along a (left) and along b (right), with its conventional cell outlined.

S9, with 40 atoms in the cell that was calculated:
P1; a 7.417, b 7.419, c 20.671, α 89.1, β 88.8, γ 71.7
Y 0.825 0.827 0.343
Y 0.329 0.837 0.055
Y 0.327 0.828 0.293
Y 0.832 0.840 0.106
Y 0.712 0.720 0.928
Y 0.564 0.568 0.558
Y 0.544 0.571 0.788
Y 0.058 0.571 0.607
Y 0.323 0.328 0.343
Y 0.842 0.330 0.055
Y 0.826 0.330 0.293
Y 0.339 0.327 0.108
Y 0.550 0.109 0.839
Y 0.061 0.073 0.558
Y 0.071 0.055 0.793
Y 0.561 0.070 0.605
Ta 0.694 0.198 0.451
Ta 0.816 0.822 0.493
Ta 0.569 0.575 0.408
Ta 0.444 0.948 0.450
Ta 0.957 0.967 0.953
Ta 0.101 0.579 0.987
Ta 0.850 0.319 0.904
Ta 0.119 0.526 0.857
Ta 0.193 0.701 0.451
Ta 0.314 0.324 0.492
Ta 0.071 0.076 0.408
Ta 0.941 0.449 0.450
Ta 0.466 0.444 0.945
Ta 0.587 0.096 0.993
Ta 0.297 0.803 0.905
Ta 0.216 0.193 0.948
Po 0.582 0.582 0.165
Po 0.581 0.079 0.231
Po 0.806 0.309 0.672
Po 0.839 0.783 0.757
Po 0.083 0.081 0.169
Po 0.079 0.580 0.230
Po 0.312 0.823 0.669
Po 0.287 0.334 0.732
Y has 10 to 13 neighbours at 2.87–3.98 Å (uncounted ones from 3.51); Ta has 8 to 12 neighbours at 2.62–3.60 Å (uncounted ones from 3.14); Po has 6 neighbours at 3.02–3.70 Å.
Volume 26.99 Å³/atom. Energy +65.3 meV/atom.

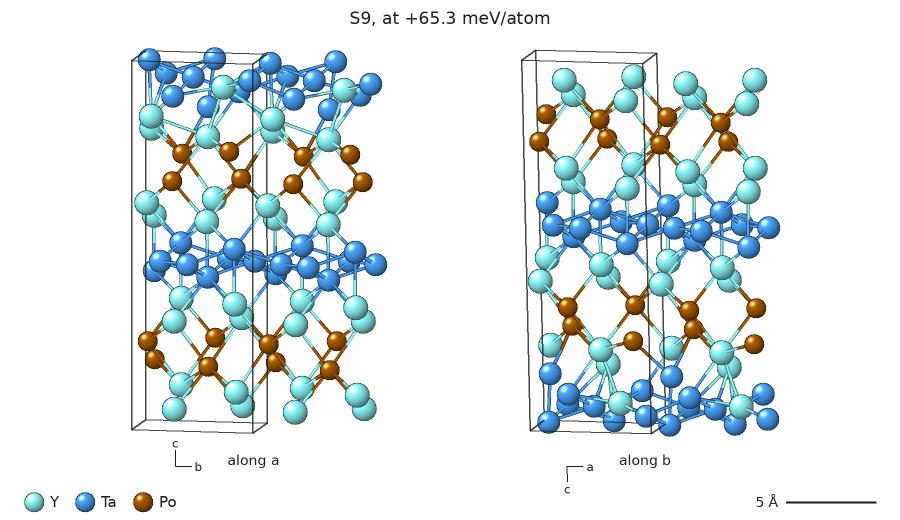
S9, at +65.3 meV/atom, seen along a (left) and along b (right), with its conventional cell outlined.

S10, with 30 atoms in the cell that was calculated:
P1; a 4.399, b 5.932, c 31.882, α 95.3, β 94.0, γ 90.0
Y 0.691 0.668 0.198
Y 0.621 0.595 0.054
Y 0.736 0.209 0.282
Y 0.139 0.111 0.086
Y 0.883 0.857 0.578
Y 0.805 0.781 0.424
Y 0.398 0.373 0.609
Y 0.321 0.296 0.454
Y 0.039 0.515 0.891
Y 0.470 0.943 0.751
Y 0.551 0.025 0.914
Y 0.982 0.454 0.774
Ta 0.759 0.734 0.329
Ta 0.086 0.308 0.984
Ta 0.086 0.813 0.984
Ta 0.601 0.075 0.013
Ta 0.421 0.894 0.653
Ta 0.270 0.491 0.352
Ta 0.270 0.000 0.352
Ta 0.784 0.259 0.379
Ta 0.573 0.547 0.958
Ta 0.935 0.661 0.681
Ta 0.935 0.156 0.681
Ta 0.447 0.421 0.706
Po 0.157 0.632 0.127
Po 0.693 0.159 0.180
Po 0.341 0.816 0.496
Po 0.862 0.337 0.537
Po 0.227 0.699 0.267
Po 0.010 0.984 0.833
Y has 8 to 13 neighbours at 3.02–3.99 Å (uncounted ones from 3.49); Ta has 9 to 12 neighbours at 2.76–3.59 Å (uncounted ones from 3.12); Po has 3 to 8 neighbours at 2.94–3.71 Å (uncounted ones from 3.66).
Volume 27.55 Å³/atom. Energy +65.9 meV/atom.

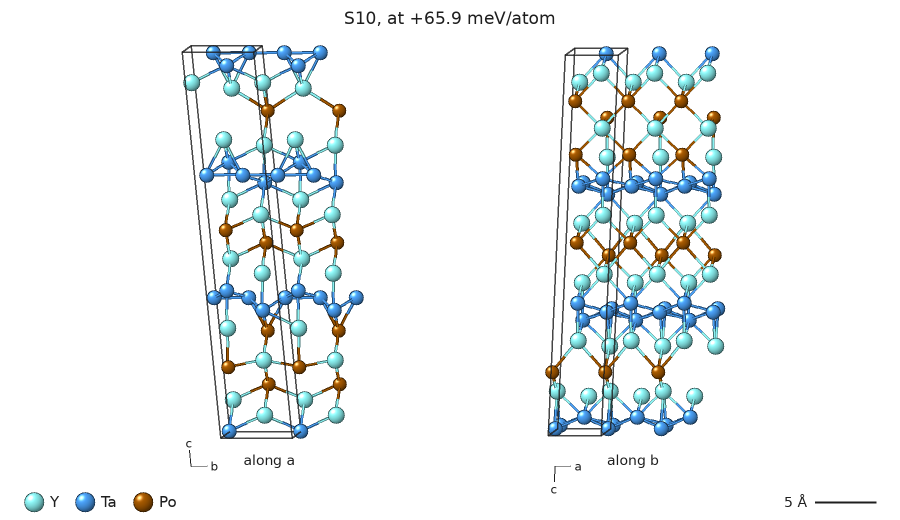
S10, at +65.9 meV/atom, seen along a (left) and along b (right), with its conventional cell outlined.

S11, with 40 atoms in the cell that was calculated:
P1; a 7.376, b 7.380, c 20.865, α 90.0, β 90.0, γ 70.9
Y 0.576 0.571 0.599
Y 0.834 0.831 0.654
Y 0.821 0.325 0.947
Y 0.853 0.296 0.714
Y 0.830 0.816 0.895
Y 0.576 0.572 0.440
Y 0.576 0.571 0.206
Y 0.577 0.072 0.388
Y 0.319 0.313 0.654
Y 0.331 0.819 0.947
Y 0.300 0.849 0.714
Y 0.322 0.329 0.895
Y 0.076 0.572 0.157
Y 0.077 0.072 0.440
Y 0.076 0.072 0.206
Y 0.076 0.572 0.388
Ta 0.187 0.707 0.544
Ta 0.823 0.818 0.503
Ta 0.966 0.438 0.545
Ta 0.954 0.942 0.053
Ta 0.576 0.072 0.011
Ta 0.337 0.834 0.095
Ta 0.705 0.694 0.053
Ta 0.576 0.073 0.139
Ta 0.711 0.182 0.544
Ta 0.330 0.325 0.503
Ta 0.077 0.072 0.595
Ta 0.442 0.961 0.544
Ta 0.446 0.451 0.053
Ta 0.076 0.571 0.008
Ta 0.815 0.310 0.095
Ta 0.198 0.202 0.053
Po 0.576 0.572 0.832
Po 0.076 0.572 0.768
Po 0.322 0.818 0.327
Po 0.803 0.844 0.257
Po 0.076 0.072 0.837
Po 0.576 0.073 0.769
Po 0.830 0.326 0.328
Po 0.348 0.300 0.258
Y has 9 to 13 neighbours at 2.94–3.89 Å (uncounted ones from 3.57); Ta has 7 to 11 neighbours at 2.68–3.59 Å (uncounted ones from 3.15, among them Po); Po has 6 neighbours at 3.13–3.58 Å.
Volume 26.82 Å³/atom. Energy +66.1 meV/atom.

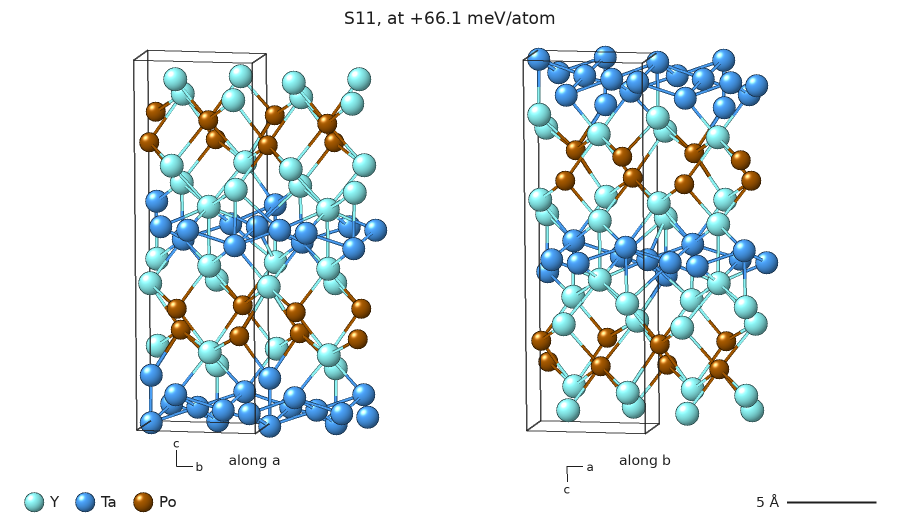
S11, at +66.1 meV/atom, seen along a (left) and along b (right), with its conventional cell outlined.

S12, with 40 atoms in the cell that was calculated:
P1; a 10.509, b 10.524, c 10.590, α 79.9, β 80.8, γ 70.1
Y 0.355 0.463 0.775
Y 0.054 0.666 0.205
Y 0.003 0.598 0.673
Y 0.417 0.530 0.308
Y 0.589 0.439 0.982
Y 0.815 0.415 0.201
Y 0.764 0.343 0.671
Y 0.173 0.277 0.305
Y 0.867 0.960 0.770
Y 0.557 0.156 0.200
Y 0.495 0.104 0.671
Y 0.919 0.023 0.301
Y 0.614 0.725 0.776
Y 0.307 0.916 0.203
Y 0.250 0.857 0.677
Y 0.670 0.772 0.306
Ta 0.089 0.439 0.991
Ta 0.834 0.682 0.985
Ta 0.311 0.440 0.078
Ta 0.095 0.699 0.906
Ta 0.844 0.178 0.982
Ta 0.076 0.180 0.069
Ta 0.877 0.427 0.897
Ta 0.116 0.208 0.807
Ta 0.582 0.938 0.985
Ta 0.337 0.196 0.987
Ta 0.823 0.924 0.069
Ta 0.607 0.181 0.898
Ta 0.329 0.701 0.992
Ta 0.084 0.940 0.989
Ta 0.569 0.690 0.079
Ta 0.337 0.963 0.900
Po 0.156 0.760 0.431
Po 0.253 0.356 0.567
Po 0.906 0.508 0.427
Po 0.028 0.124 0.566
Po 0.657 0.260 0.421
Po 0.766 0.869 0.547
Po 0.407 0.007 0.426
Po 0.517 0.615 0.560
Y has 9 to 13 neighbours at 2.93–4.00 Å (uncounted ones from 3.57); Ta has 7 to 12 neighbours at 2.63–3.60 Å (uncounted ones from 3.15, among them Po); Po has 6 neighbours at 3.11–3.64 Å.
Volume 26.94 Å³/atom. Energy +66.7 meV/atom.

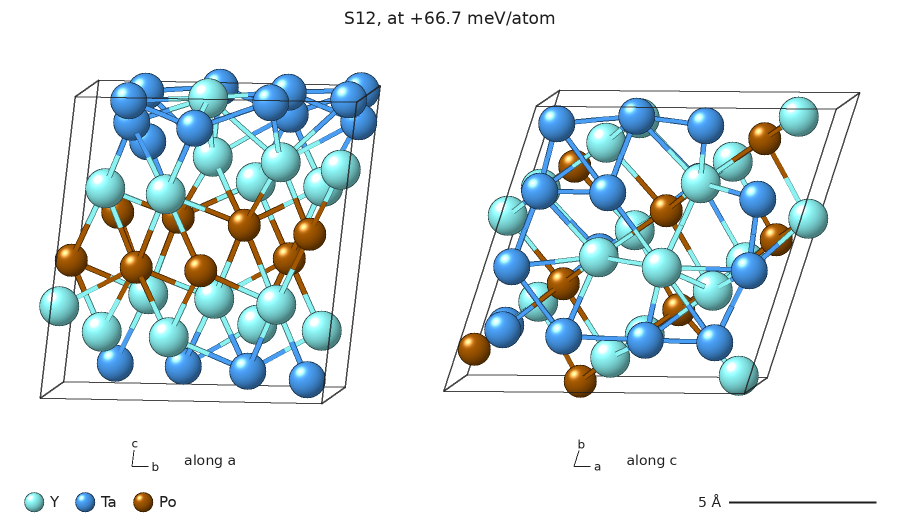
S12, at +66.7 meV/atom, seen along a (left) and along c (right), with its conventional cell outlined.

S13, with 40 atoms in the cell that was calculated:
P1; a 4.373, b 15.972, c 16.001, α 81.8, β 82.1, γ 82.2
Y 0.962 0.340 0.752
Y 0.343 0.189 0.140
Y 0.338 0.416 0.921
Y 0.971 0.101 0.973
Y 0.713 0.586 0.005
Y 0.093 0.425 0.407
Y 0.084 0.668 0.178
Y 0.712 0.353 0.239
Y 0.462 0.847 0.245
Y 0.841 0.677 0.659
Y 0.782 0.025 0.428
Y 0.465 0.596 0.491
Y 0.350 0.840 0.476
Y 0.593 0.922 0.907
Y 0.589 0.167 0.671
Y 0.216 0.837 0.747
Ta 0.526 0.385 0.578
Ta 0.967 0.483 0.599
Ta 0.838 0.530 0.809
Ta 0.400 0.512 0.703
Ta 0.277 0.632 0.829
Ta 0.715 0.730 0.857
Ta 0.588 0.778 0.061
Ta 0.151 0.755 0.959
Ta 0.027 0.883 0.079
Ta 0.466 0.990 0.092
Ta 0.345 0.041 0.285
Ta 0.904 0.018 0.188
Ta 0.785 0.158 0.286
Ta 0.219 0.219 0.359
Ta 0.080 0.294 0.562
Ta 0.653 0.253 0.456
Po 0.842 0.297 0.034
Po 0.468 0.224 0.854
Po 0.585 0.545 0.302
Po 0.213 0.477 0.115
Po 0.763 0.891 0.600
Po 0.947 0.738 0.382
Po 0.103 0.032 0.781
Po 0.186 0.114 0.533
Y has 8 to 13 neighbours at 2.89–4.30 Å (uncounted ones from 3.47); Ta has 9 to 12 neighbours at 2.65–3.60 Å (uncounted ones from 3.22); Po has 6 to 8 neighbours at 2.94–3.55 Å.
Volume 27.20 Å³/atom. Energy +66.9 meV/atom.

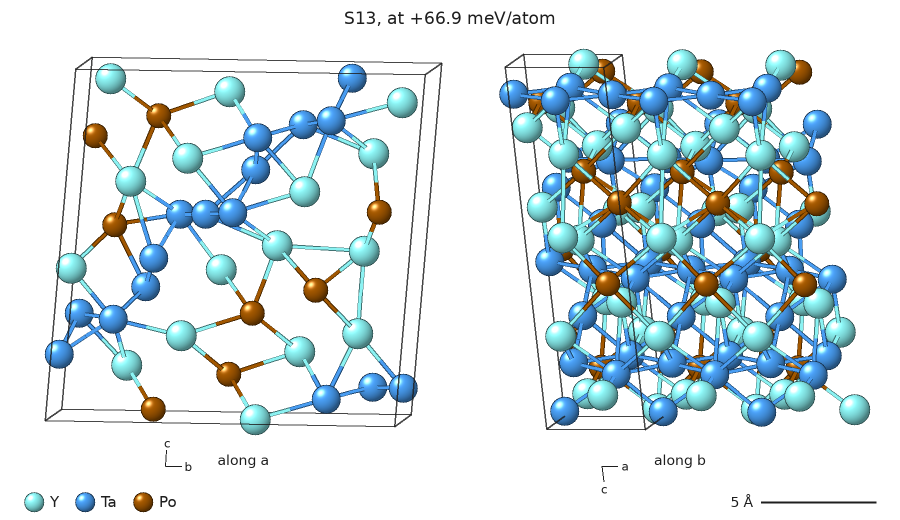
S13, at +66.9 meV/atom, seen along a (left) and along b (right), with its conventional cell outlined.

S14, with 40 atoms in the cell that was calculated:
P1; a 7.392, b 7.412, c 20.764, α 89.3, β 89.5, γ 70.9
Y 0.169 0.193 0.659
Y 0.178 0.680 0.946
Y 0.183 0.685 0.710
Y 0.174 0.185 0.895
Y 0.411 0.431 0.442
Y 0.424 0.420 0.206
Y 0.420 0.916 0.389
Y 0.551 0.051 0.549
Y 0.689 0.672 0.656
Y 0.677 0.179 0.946
Y 0.681 0.186 0.709
Y 0.682 0.676 0.895
Y 0.923 0.424 0.158
Y 0.933 0.909 0.439
Y 0.920 0.924 0.206
Y 0.919 0.418 0.387
Ta 0.792 0.315 0.552
Ta 0.145 0.169 0.507
Ta 0.420 0.443 0.597
Ta 0.051 0.552 0.549
Ta 0.047 0.056 0.053
Ta 0.426 0.928 0.011
Ta 0.663 0.164 0.095
Ta 0.296 0.304 0.053
Ta 0.425 0.922 0.140
Ta 0.310 0.787 0.545
Ta 0.682 0.660 0.501
Ta 0.956 0.935 0.590
Ta 0.555 0.548 0.053
Ta 0.926 0.428 0.008
Ta 0.186 0.687 0.095
Ta 0.803 0.797 0.053
Po 0.429 0.432 0.834
Po 0.929 0.435 0.772
Po 0.672 0.173 0.331
Po 0.194 0.148 0.258
Po 0.930 0.932 0.834
Po 0.433 0.932 0.767
Po 0.169 0.664 0.326
Po 0.651 0.692 0.259
Y has 10 to 13 neighbours at 2.92–3.96 Å (uncounted ones from 3.54); Ta has 7 to 11 neighbours at 2.63–3.55 Å (uncounted ones from 3.15, among them Po); Po has 6 neighbours at 3.13–3.55 Å.
Volume 26.88 Å³/atom. Energy +68.1 meV/atom.

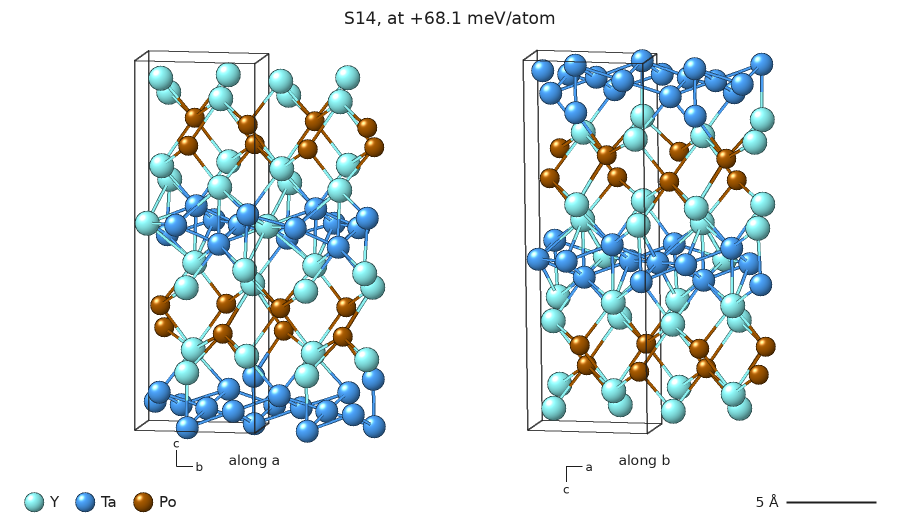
S14, at +68.1 meV/atom, seen along a (left) and along b (right), with its conventional cell outlined.

S15, with 40 atoms in the cell that was calculated:
P1; a 10.516, b 10.521, c 10.588, α 80.8, β 79.9, γ 70.1
Y 0.529 0.645 0.229
Y 0.326 0.944 0.799
Y 0.394 0.996 0.331
Y 0.462 0.582 0.695
Y 0.553 0.410 0.023
Y 0.578 0.184 0.804
Y 0.649 0.234 0.334
Y 0.715 0.826 0.699
Y 0.033 0.131 0.235
Y 0.836 0.442 0.803
Y 0.888 0.504 0.333
Y 0.969 0.079 0.703
Y 0.267 0.385 0.229
Y 0.077 0.692 0.801
Y 0.135 0.748 0.327
Y 0.220 0.329 0.698
Ta 0.553 0.910 0.013
Ta 0.310 0.165 0.019
Ta 0.551 0.689 0.926
Ta 0.293 0.904 0.098
Ta 0.813 0.153 0.022
Ta 0.813 0.922 0.935
Ta 0.565 0.122 0.107
Ta 0.784 0.883 0.197
Ta 0.054 0.417 0.018
Ta 0.796 0.661 0.017
Ta 0.066 0.177 0.935
Ta 0.813 0.391 0.105
Ta 0.291 0.670 0.013
Ta 0.052 0.914 0.015
Ta 0.302 0.430 0.925
Ta 0.029 0.663 0.104
Po 0.232 0.843 0.573
Po 0.637 0.747 0.437
Po 0.484 0.093 0.577
Po 0.868 0.971 0.438
Po 0.732 0.342 0.583
Po 0.124 0.233 0.457
Po 0.985 0.592 0.577
Po 0.378 0.482 0.444
Y has 9 to 13 neighbours at 2.94–4.01 Å (uncounted ones from 3.56); Ta has 7 to 12 neighbours at 2.64–3.60 Å (uncounted ones from 3.15, among them Po); Po has 6 neighbours at 3.12–3.62 Å.
Volume 26.95 Å³/atom. Energy +68.5 meV/atom.

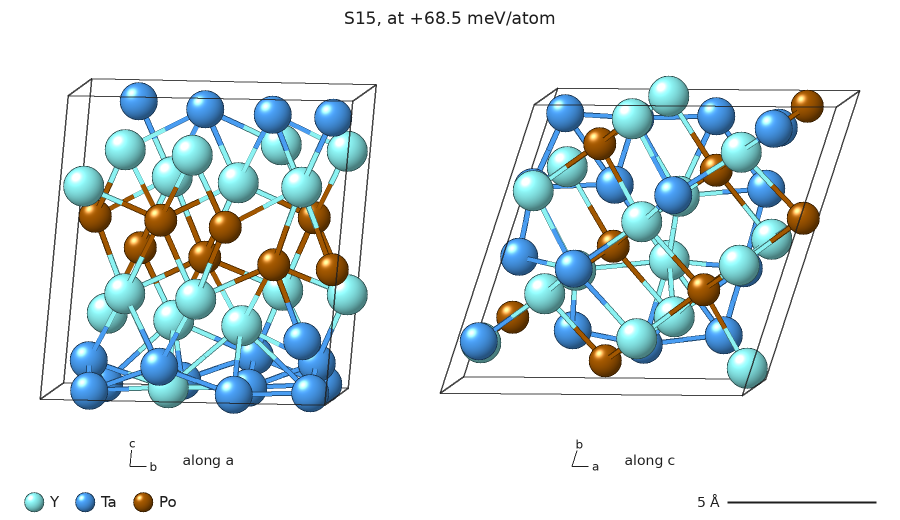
S15, at +68.5 meV/atom, seen along a (left) and along c (right), with its conventional cell outlined.

S16, with 40 atoms in the cell that was calculated:
P1; a 4.356, b 11.941, c 20.951, α 90.1, β 90.0, γ 90.0
Y 0.167 0.906 0.092
Y 0.167 0.681 0.409
Y 0.667 0.430 0.367
Y 0.166 0.681 0.641
Y 0.167 0.933 0.852
Y 0.667 0.932 0.590
Y 0.666 0.689 0.898
Y 0.666 0.448 0.027
Y 0.166 0.300 0.141
Y 0.167 0.175 0.401
Y 0.667 0.662 0.145
Y 0.667 0.933 0.352
Y 0.166 0.182 0.637
Y 0.167 0.433 0.856
Y 0.666 0.432 0.594
Y 0.667 0.177 0.891
Ta 0.167 0.793 0.248
Ta 0.668 0.901 0.209
Ta 0.668 0.180 0.272
Ta 0.168 0.047 0.239
Ta 0.166 0.684 0.788
Ta 0.667 0.808 0.747
Ta 0.667 0.055 0.744
Ta 0.167 0.932 0.703
Ta 0.168 0.315 0.278
Ta 0.667 0.430 0.219
Ta 0.667 0.678 0.292
Ta 0.167 0.551 0.258
Ta 0.167 0.180 0.783
Ta 0.667 0.309 0.749
Ta 0.666 0.556 0.752
Ta 0.166 0.431 0.707
Po 0.667 0.939 0.971
Po 0.167 0.931 0.464
Po 0.665 0.106 0.133
Po 0.666 0.683 0.531
Po 0.166 0.648 0.021
Po 0.167 0.431 0.475
Po 0.666 0.181 0.527
Po 0.166 0.274 0.989
Y has 8 to 13 neighbours at 2.87–4.19 Å (uncounted ones from 3.41); Ta has 9 to 12 neighbours at 2.66–3.59 Å (uncounted ones from 3.19); Po has 6 to 8 neighbours at 2.93–3.43 Å.
Volume 27.24 Å³/atom. Energy +68.6 meV/atom.

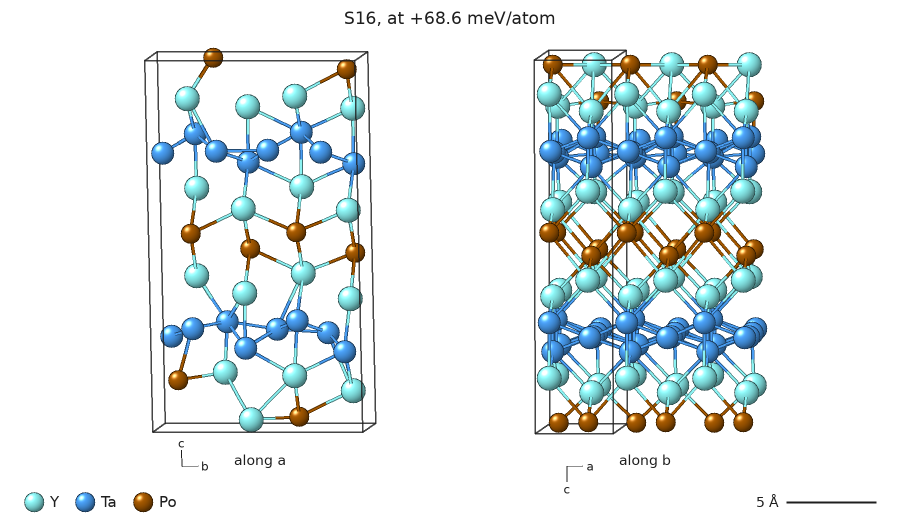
S16, at +68.6 meV/atom, seen along a (left) and along b (right), with its conventional cell outlined.

S17, with 40 atoms in the cell that was calculated:
P1; a 4.381, b 12.247, c 20.788, α 87.1, β 84.0, γ 79.8
Y 0.783 0.487 0.951
Y 0.024 0.871 0.086
Y 0.240 0.425 0.101
Y 0.471 0.080 0.983
Y 0.757 0.777 0.716
Y 0.017 0.136 0.836
Y 0.372 0.599 0.661
Y 0.233 0.689 0.853
Y 0.480 0.317 0.729
Y 0.016 0.390 0.585
Y 0.238 0.928 0.603
Y 0.487 0.555 0.475
Y 0.792 0.218 0.201
Y 0.029 0.614 0.333
Y 0.248 0.157 0.351
Y 0.476 0.815 0.236
Ta 0.631 0.776 0.967
Ta 0.632 0.647 0.093
Ta 0.093 0.644 0.176
Ta 0.172 0.653 0.010
Ta 0.625 0.037 0.719
Ta 0.622 0.915 0.847
Ta 0.085 0.906 0.930
Ta 0.164 0.917 0.763
Ta 0.631 0.275 0.468
Ta 0.624 0.162 0.596
Ta 0.089 0.157 0.672
Ta 0.160 0.168 0.517
Ta 0.636 0.516 0.216
Ta 0.642 0.381 0.339
Ta 0.100 0.383 0.424
Ta 0.179 0.388 0.258
Po 0.850 0.262 0.043
Po 0.405 0.311 0.884
Po 0.857 0.523 0.768
Po 0.869 0.700 0.566
Po 0.756 0.015 0.478
Po 0.421 0.772 0.391
Po 0.856 0.998 0.293
Po 0.416 0.037 0.137
Y has 9 to 13 neighbours at 2.95–3.91 Å (uncounted ones from 3.47); Ta has 9 to 12 neighbours at 2.69–3.59 Å (uncounted ones from 3.13); Po has 4 to 8 neighbours at 2.99–3.79 Å (uncounted ones from 3.84, among them Po).
Volume 27.28 Å³/atom. Energy +68.7 meV/atom.

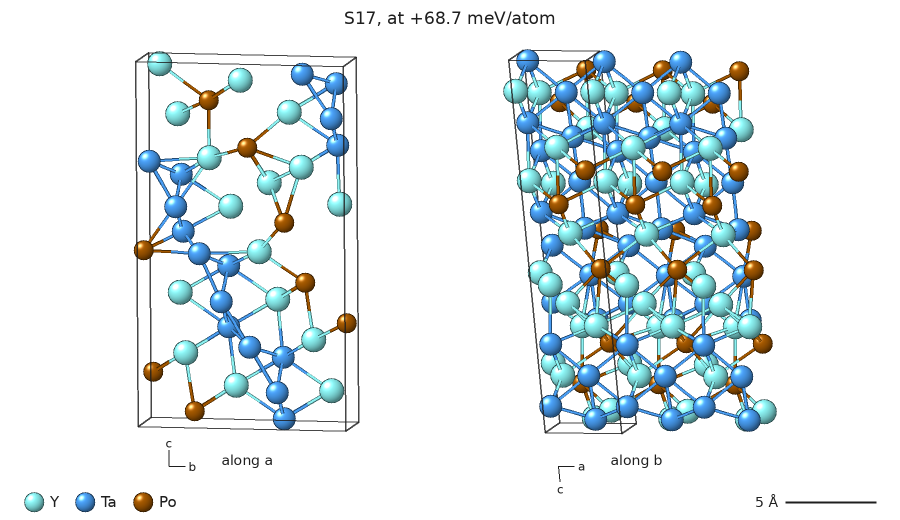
S17, at +68.7 meV/atom, seen along a (left) and along b (right), with its conventional cell outlined.

S18, with 40 atoms in the cell that was calculated:
P1; a 4.378, b 15.963, c 16.000, α 96.0, β 97.9, γ 97.8
Y 0.300 0.350 0.249
Y 0.530 0.200 0.861
Y 0.754 0.427 0.080
Y 0.069 0.111 0.028
Y 0.296 0.595 0.996
Y 0.514 0.434 0.594
Y 0.751 0.678 0.823
Y 0.064 0.364 0.762
Y 0.308 0.858 0.756
Y 0.515 0.687 0.342
Y 0.804 0.035 0.573
Y 0.058 0.606 0.510
Y 0.185 0.849 0.522
Y 0.512 0.932 0.093
Y 0.753 0.177 0.330
Y 0.050 0.846 0.253
Ta 0.909 0.395 0.422
Ta 0.447 0.492 0.401
Ta 0.366 0.540 0.191
Ta 0.910 0.522 0.298
Ta 0.907 0.642 0.172
Ta 0.442 0.740 0.143
Ta 0.364 0.788 0.939
Ta 0.903 0.764 0.041
Ta 0.907 0.893 0.922
Ta 0.455 0.000 0.909
Ta 0.384 0.052 0.717
Ta 0.921 0.028 0.813
Ta 0.942 0.168 0.715
Ta 0.436 0.229 0.642
Ta 0.371 0.304 0.439
Ta 0.903 0.262 0.544
Po 0.136 0.308 0.966
Po 0.689 0.234 0.146
Po 0.126 0.556 0.698
Po 0.686 0.487 0.885
Po 0.650 0.902 0.400
Po 0.683 0.749 0.618
Po 0.129 0.041 0.219
Po 0.296 0.124 0.468
Y has 8 to 13 neighbours at 2.88–4.26 Å (uncounted ones from 3.46); Ta has 9 to 12 neighbours at 2.65–3.59 Å (uncounted ones from 3.22); Po has 6 to 8 neighbours at 2.94–3.55 Å.
Volume 27.22 Å³/atom. Energy +68.8 meV/atom.

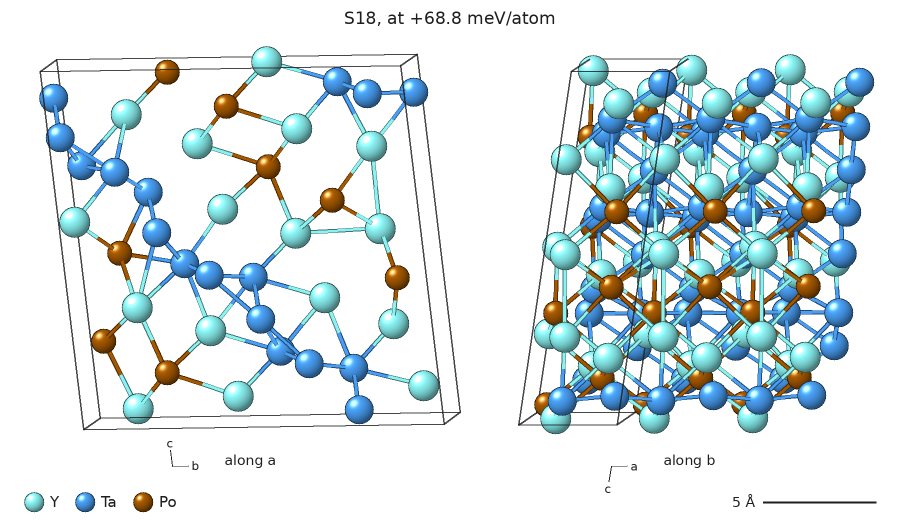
S18, at +68.8 meV/atom, seen along a (left) and along b (right), with its conventional cell outlined.

S19, with 40 atoms in the cell that was calculated:
P1; a 5.931, b 12.340, c 15.190, α 77.9, β 90.0, γ 90.0
Y 0.491 0.436 0.252
Y 0.992 0.206 0.907
Y 0.992 0.502 0.096
Y 0.491 0.143 0.067
Y 0.492 0.697 0.001
Y 0.993 0.735 0.698
Y 0.491 0.389 0.819
Y 0.992 0.450 0.656
Y 0.491 0.931 0.755
Y 0.993 0.698 0.425
Y 0.990 0.013 0.584
Y 0.491 0.625 0.571
Y 0.491 0.181 0.499
Y 0.993 0.964 0.168
Y 0.991 0.250 0.337
Y 0.490 0.887 0.330
Ta 0.740 0.695 0.216
Ta 0.493 0.621 0.366
Ta 0.991 0.517 0.303
Ta 0.243 0.696 0.216
Ta 0.737 0.951 0.960
Ta 0.493 0.871 0.118
Ta 0.990 0.776 0.071
Ta 0.246 0.952 0.960
Ta 0.742 0.189 0.703
Ta 0.492 0.123 0.859
Ta 0.991 0.017 0.797
Ta 0.241 0.190 0.703
Ta 0.741 0.443 0.456
Ta 0.492 0.364 0.611
Ta 0.991 0.266 0.547
Ta 0.242 0.443 0.456
Po 0.990 0.226 0.115
Po 0.490 0.435 0.040
Po 0.991 0.471 0.862
Po 0.492 0.666 0.776
Po 0.993 0.777 0.886
Po 0.488 0.900 0.550
Po 0.989 0.965 0.377
Po 0.490 0.171 0.291
Y has 8 to 13 neighbours at 3.00–4.04 Å (uncounted ones from 3.36); Ta has 9 to 12 neighbours at 2.67–3.60 Å (uncounted ones from 3.41); Po has 6 or 7 neighbours at 2.80–3.66 Å.
Volume 27.17 Å³/atom. Energy +69.0 meV/atom.

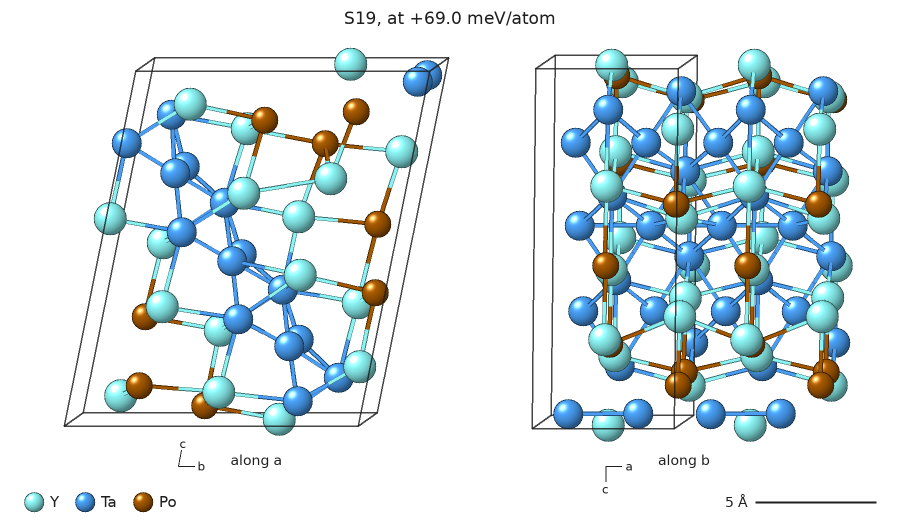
S19, at +69.0 meV/atom, seen along a (left) and along b (right), with its conventional cell outlined.

S20, with 30 atoms in the cell that was calculated:
P1; a 4.399, b 12.468, c 15.655, α 100.7, β 98.1, γ 100.1
Y 0.901 0.102 0.664
Y 0.472 0.436 0.474
Y 0.584 0.340 0.797
Y 0.499 0.024 0.941
Y 0.553 0.766 0.307
Y 0.146 0.112 0.148
Y 0.238 0.980 0.464
Y 0.152 0.668 0.602
Y 0.335 0.453 0.185
Y 0.812 0.796 0.797
Y 0.914 0.678 0.117
Y 0.815 0.301 0.295
Ta 0.861 0.208 0.476
Ta 0.028 0.390 0.632
Ta 0.626 0.531 0.688
Ta 0.433 0.248 0.584
Ta 0.529 0.894 0.130
Ta 0.693 0.042 0.308
Ta 0.289 0.176 0.367
Ta 0.098 0.916 0.244
Ta 0.197 0.568 0.792
Ta 0.366 0.744 0.955
Ta 0.957 0.869 0.014
Ta 0.771 0.610 0.898
Po 0.046 0.189 0.871
Po 0.343 0.933 0.723
Po 0.678 0.810 0.515
Po 0.967 0.565 0.336
Po 0.263 0.506 0.985
Po 0.702 0.282 0.089
Y has 11 to 13 neighbours at 3.03–4.10 Å (uncounted ones from 3.65); Ta has 10 to 12 neighbours at 2.70–3.57 Å (uncounted ones from 3.23); Po has 5 to 7 neighbours at 3.00–3.66 Å.
Volume 27.24 Å³/atom. Energy +69.8 meV/atom.

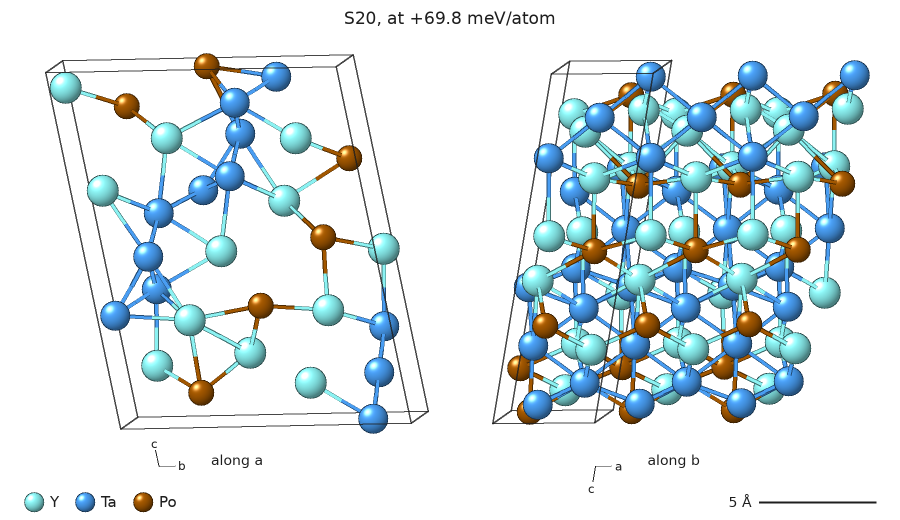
S20, at +69.8 meV/atom, seen along a (left) and along b (right), with its conventional cell outlined.

S21, with 40 atoms in the cell that was calculated:
P1; a 4.346, b 11.924, c 21.557, α 76.3, β 90.0, γ 90.0
Y 0.998 0.188 0.718
Y 0.499 0.660 0.638
Y 0.998 0.488 0.903
Y 0.000 0.451 0.583
Y 0.497 0.268 0.845
Y 0.998 0.885 0.143
Y 0.499 0.772 0.402
Y 0.498 0.654 0.095
Y 0.999 0.544 0.351
Y 0.999 0.247 0.479
Y 0.998 0.983 0.913
Y 0.998 0.934 0.611
Y 0.497 0.750 0.867
Y 0.998 0.384 0.144
Y 0.499 0.157 0.094
Y 0.998 0.047 0.356
Ta 0.498 0.547 0.787
Ta 0.999 0.461 0.738
Ta 0.498 0.386 0.696
Ta 0.998 0.823 0.292
Ta 0.499 0.715 0.249
Ta 0.498 0.466 0.247
Ta 0.998 0.610 0.206
Ta 0.498 0.022 0.799
Ta 0.998 0.924 0.773
Ta 0.998 0.697 0.754
Ta 0.498 0.847 0.720
Ta 0.998 0.319 0.297
Ta 0.498 0.214 0.249
Ta 0.498 0.965 0.252
Ta 0.998 0.104 0.208
Ta 0.499 0.289 0.370
Po 0.999 0.734 0.524
Po 0.997 0.216 0.958
Po 0.498 0.935 0.033
Po 0.498 0.466 0.462
Po 0.997 0.705 0.975
Po 0.498 0.217 0.604
Po 0.498 0.429 0.032
Po 0.498 0.046 0.472
Y has 7 to 13 neighbours at 3.04–4.01 Å (uncounted ones from 3.57); Ta has 6 to 12 neighbours at 2.59–3.59 Å (uncounted ones from 3.15, among them Po); Po has 6 to 8 neighbours at 3.14–3.91 Å (uncounted ones from 3.72, among them Po).
Volume 27.14 Å³/atom. Energy +70.0 meV/atom.

S22, with 40 atoms in the cell that was calculated:
P1; a 4.389, b 12.237, c 20.774, α 90.7, β 96.1, γ 100.3
Y 0.269 0.490 0.046
Y 0.893 0.876 0.912
Y 0.663 0.428 0.897
Y 0.549 0.083 0.015
Y 0.530 0.780 0.282
Y 0.150 0.140 0.162
Y 0.970 0.602 0.336
Y 0.918 0.692 0.145
Y 0.795 0.321 0.269
Y 0.404 0.394 0.413
Y 0.162 0.931 0.395
Y 0.042 0.559 0.523
Y 0.010 0.221 0.797
Y 0.642 0.618 0.665
Y 0.403 0.161 0.647
Y 0.290 0.819 0.762
Ta 0.405 0.780 0.031
Ta 0.279 0.651 0.905
Ta 0.735 0.648 0.822
Ta 0.822 0.657 0.988
Ta 0.660 0.040 0.279
Ta 0.536 0.919 0.151
Ta 0.989 0.910 0.069
Ta 0.077 0.920 0.235
Ta 0.905 0.278 0.530
Ta 0.784 0.166 0.402
Ta 0.243 0.160 0.326
Ta 0.327 0.171 0.481
Ta 0.151 0.519 0.782
Ta 0.023 0.386 0.659
Ta 0.481 0.386 0.574
Ta 0.567 0.392 0.740
Po 0.110 0.266 0.955
Po 0.713 0.315 0.114
Po 0.377 0.526 0.229
Po 0.567 0.703 0.432
Po 0.771 0.018 0.519
Po 0.191 0.776 0.607
Po 0.853 0.002 0.705
Po 0.450 0.041 0.861
Y has 9 to 13 neighbours at 2.95–3.91 Å (uncounted ones from 3.46); Ta has 9 to 12 neighbours at 2.69–3.58 Å (uncounted ones from 3.13); Po has 4 to 8 neighbours at 2.99–3.80 Å (uncounted ones from 3.85, among them Po).
Volume 27.28 Å³/atom. Energy +70.4 meV/atom.

S23, with 40 atoms in the cell that was calculated:
P1; a 7.389, b 12.293, c 13.693, α 111.5, β 94.4, γ 106.6
Y 0.998 0.473 0.160
Y 0.133 0.591 0.693
Y 0.210 0.469 0.894
Y 0.100 0.778 0.981
Y 0.494 0.225 0.917
Y 0.654 0.340 0.452
Y 0.505 0.033 0.623
Y 0.611 0.523 0.728
Y 0.990 0.982 0.669
Y 0.153 0.088 0.202
Y 0.024 0.791 0.374
Y 0.125 0.276 0.489
Y 0.495 0.727 0.410
Y 0.600 0.808 0.948
Y 0.548 0.543 0.141
Y 0.630 0.030 0.240
Ta 0.582 0.282 0.183
Ta 0.938 0.294 0.278
Ta 0.226 0.272 0.091
Ta 0.820 0.150 0.063
Ta 0.065 0.029 0.937
Ta 0.426 0.039 0.022
Ta 0.680 0.993 0.842
Ta 0.290 0.901 0.803
Ta 0.545 0.774 0.673
Ta 0.893 0.795 0.777
Ta 0.206 0.776 0.582
Ta 0.817 0.661 0.556
Ta 0.076 0.536 0.430
Ta 0.423 0.539 0.521
Ta 0.725 0.525 0.339
Ta 0.330 0.409 0.305
Po 0.957 0.229 0.894
Po 0.775 0.505 0.951
Po 0.853 0.330 0.664
Po 0.315 0.251 0.708
Po 0.344 0.071 0.408
Po 0.805 0.993 0.459
Po 0.847 0.831 0.164
Po 0.306 0.726 0.176
Y has 9 to 13 neighbours at 3.01–4.09 Å (uncounted ones from 3.44); Ta has 9 to 12 neighbours at 2.68–3.60 Å (uncounted ones from 3.43); Po has 6 or 7 neighbours at 2.82–3.63 Å (uncounted ones from 3.69).
Volume 27.15 Å³/atom. Energy +71.4 meV/atom.

S24, with 40 atoms in the cell that was calculated:
P1; a 10.506, b 10.506, c 12.299, α 97.4, β 114.9, γ 110.9
Y 0.503 0.756 0.765
Y 0.020 0.175 0.195
Y 0.345 0.333 0.678
Y 0.212 0.577 0.282
Y 0.766 0.506 0.765
Y 0.285 0.921 0.206
Y 0.571 0.088 0.659
Y 0.463 0.329 0.292
Y 0.009 0.262 0.766
Y 0.533 0.662 0.194
Y 0.815 0.855 0.670
Y 0.705 0.070 0.282
Y 0.259 0.999 0.765
Y 0.774 0.411 0.184
Y 0.056 0.450 0.507
Y 0.962 0.828 0.291
Ta 0.644 0.579 0.975
Ta 0.396 0.331 0.975
Ta 0.202 0.370 0.062
Ta 0.348 0.551 0.898
Ta 0.898 0.341 0.981
Ta 0.640 0.083 0.981
Ta 0.432 0.110 0.060
Ta 0.593 0.297 0.890
Ta 0.135 0.094 0.978
Ta 0.885 0.843 0.978
Ta 0.692 0.860 0.062
Ta 0.833 0.058 0.891
Ta 0.398 0.837 0.988
Ta 0.151 0.590 0.988
Ta 0.950 0.629 0.060
Ta 0.096 0.824 0.919
Po 0.106 0.636 0.742
Po 0.478 0.539 0.539
Po 0.287 0.126 0.413
Po 0.741 0.288 0.528
Po 0.546 0.868 0.414
Po 0.000 0.061 0.540
Po 0.797 0.619 0.416
Po 0.240 0.788 0.529
Y has 9 to 13 neighbours at 2.99–4.07 Å (uncounted ones from 3.36); Ta has 9 to 12 neighbours at 2.67–3.57 Å (uncounted ones from 3.53); Po has 6 or 7 neighbours at 2.81–3.63 Å.
Volume 27.16 Å³/atom. Energy +71.9 meV/atom.

S25, with 40 atoms in the cell that was calculated:
P1; a 6.006, b 8.587, c 21.222, α 101.6, β 90.0, γ 90.0
Y 0.999 0.220 0.386
Y 0.501 0.828 0.102
Y 0.500 0.930 0.339
Y 0.000 0.074 0.164
Y 0.000 0.713 0.886
Y 0.501 0.320 0.599
Y 0.500 0.437 0.836
Y 0.000 0.593 0.650
Y 0.001 0.288 0.047
Y 0.501 0.319 0.103
Y 0.499 0.454 0.338
Y 0.000 0.625 0.158
Y 0.000 0.216 0.888
Y 0.501 0.822 0.599
Y 0.500 0.941 0.836
Y 0.000 0.100 0.650
Ta 0.751 0.017 0.491
Ta 0.249 0.017 0.491
Ta 0.000 0.794 0.040
Ta 0.499 0.246 0.450
Ta 0.747 0.527 0.993
Ta 0.254 0.527 0.993
Ta 0.000 0.288 0.535
Ta 0.500 0.744 0.949
Ta 0.752 0.518 0.491
Ta 0.248 0.518 0.491
Ta 0.500 0.746 0.449
Ta 0.998 0.719 0.406
Ta 0.743 0.006 0.991
Ta 0.258 0.007 0.991
Ta 0.000 0.790 0.535
Ta 0.501 0.249 0.952
Po 0.500 0.130 0.219
Po 0.000 0.894 0.289
Po 0.500 0.627 0.710
Po 0.000 0.407 0.774
Po 0.499 0.630 0.212
Po 0.000 0.437 0.284
Po 0.500 0.127 0.711
Po 0.000 0.909 0.774
Y has 9 to 13 neighbours at 2.91–4.03 Å (uncounted ones from 3.60); Ta has 7 to 11 neighbours at 2.68–3.59 Å (uncounted ones from 3.16, among them Po); Po has 6 neighbours at 3.13–3.60 Å.
Volume 26.80 Å³/atom. Energy +71.9 meV/atom.

S26, with 40 atoms in the cell that was calculated:
P1; a 5.940, b 12.341, c 15.175, α 77.7, β 90.0, γ 90.0
Y 0.500 0.429 0.253
Y 0.000 0.198 0.908
Y 0.000 0.494 0.097
Y 0.500 0.136 0.069
Y 0.500 0.689 0.003
Y 0.999 0.441 0.657
Y 0.500 0.381 0.820
Y 0.999 0.725 0.699
Y 0.500 0.924 0.756
Y 0.000 0.689 0.427
Y 0.000 0.005 0.586
Y 0.499 0.617 0.574
Y 0.500 0.173 0.500
Y 0.999 0.956 0.170
Y 0.000 0.242 0.338
Y 0.501 0.879 0.332
Ta 0.748 0.688 0.218
Ta 0.500 0.613 0.368
Ta 0.000 0.509 0.303
Ta 0.252 0.687 0.218
Ta 0.746 0.944 0.962
Ta 0.500 0.864 0.120
Ta 0.000 0.768 0.073
Ta 0.254 0.944 0.962
Ta 0.750 0.181 0.704
Ta 0.500 0.115 0.860
Ta 0.000 0.009 0.799
Ta 0.249 0.181 0.704
Ta 0.749 0.435 0.457
Ta 0.500 0.356 0.613
Ta 0.000 0.258 0.548
Ta 0.250 0.435 0.457
Po 0.000 0.218 0.116
Po 0.500 0.427 0.041
Po 0.000 0.464 0.863
Po 0.500 0.658 0.779
Po 0.000 0.769 0.888
Po 0.502 0.891 0.552
Po 0.001 0.957 0.378
Po 0.501 0.163 0.292
Y has 8 to 13 neighbours at 3.00–4.06 Å (uncounted ones from 3.37); Ta has 9 to 12 neighbours at 2.68–3.57 Å (uncounted ones from 3.43); Po has 6 or 7 neighbours at 2.80–3.66 Å.
Volume 27.18 Å³/atom. Energy +72.5 meV/atom.

S27, with 40 atoms in the cell that was calculated:
P1; a 6.002, b 10.621, c 17.182, α 78.4, β 90.0, γ 90.0
Y 0.006 0.556 0.059
Y 0.007 0.031 0.246
Y 0.507 0.927 0.134
Y 0.006 0.553 0.299
Y 0.007 0.027 0.495
Y 0.506 0.138 0.481
Y 0.507 0.456 0.441
Y 0.506 0.904 0.369
Y 0.006 0.555 0.556
Y 0.007 0.029 0.749
Y 0.507 0.458 0.693
Y 0.507 0.915 0.651
Y 0.006 0.558 0.808
Y 0.007 0.030 0.997
Y 0.506 0.455 0.948
Y 0.507 0.927 0.885
Ta 0.753 0.245 0.094
Ta 0.260 0.244 0.094
Ta 0.507 0.153 0.231
Ta 0.007 0.333 0.205
Ta 0.506 0.418 0.195
Ta 0.758 0.254 0.337
Ta 0.254 0.253 0.337
Ta 0.007 0.326 0.458
Ta 0.761 0.249 0.599
Ta 0.251 0.249 0.599
Ta 0.507 0.155 0.732
Ta 0.007 0.330 0.712
Ta 0.755 0.243 0.846
Ta 0.258 0.242 0.846
Ta 0.507 0.157 0.980
Ta 0.006 0.328 0.960
Po 0.506 0.660 0.055
Po 0.006 0.808 0.149
Po 0.506 0.658 0.279
Po 0.006 0.800 0.397
Po 0.506 0.684 0.539
Po 0.006 0.805 0.651
Po 0.506 0.676 0.796
Po 0.006 0.803 0.903
Y has 8 to 13 neighbours at 2.95–4.00 Å (uncounted ones from 3.64); Ta has 7 to 11 neighbours at 2.69–3.59 Å (uncounted ones from 3.15, among them Po); Po has 6 neighbours at 3.12–3.64 Å.
Volume 26.83 Å³/atom. Energy +74.1 meV/atom.

S28, with 40 atoms in the cell that was calculated:
P1; a 6.008, b 10.623, c 17.159, α 78.4, β 90.0, γ 90.0
Y 0.000 0.444 0.942
Y 0.000 0.968 0.754
Y 0.500 0.074 0.868
Y 0.000 0.446 0.701
Y 0.000 0.973 0.507
Y 0.501 0.862 0.520
Y 0.501 0.544 0.559
Y 0.500 0.096 0.632
Y 0.000 0.445 0.445
Y 0.000 0.971 0.252
Y 0.501 0.542 0.308
Y 0.500 0.085 0.350
Y 0.000 0.441 0.193
Y 0.000 0.970 0.004
Y 0.500 0.545 0.053
Y 0.500 0.074 0.115
Ta 0.747 0.754 0.906
Ta 0.253 0.755 0.906
Ta 0.500 0.847 0.769
Ta 0.001 0.667 0.795
Ta 0.500 0.582 0.806
Ta 0.751 0.746 0.664
Ta 0.248 0.747 0.663
Ta 0.000 0.674 0.542
Ta 0.755 0.751 0.401
Ta 0.245 0.752 0.401
Ta 0.500 0.845 0.268
Ta 0.001 0.669 0.289
Ta 0.749 0.757 0.155
Ta 0.251 0.758 0.155
Ta 0.500 0.843 0.020
Ta 0.000 0.671 0.041
Po 0.500 0.341 0.945
Po 0.000 0.191 0.852
Po 0.500 0.343 0.722
Po 0.000 0.200 0.604
Po 0.500 0.316 0.463
Po 0.000 0.195 0.350
Po 0.500 0.325 0.205
Po 0.000 0.197 0.098
Y has 8 to 13 neighbours at 2.94–4.06 Å (uncounted ones from 3.63); Ta has 7 to 11 neighbours at 2.69–3.59 Å (uncounted ones from 3.14, among them Po); Po has 6 neighbours at 3.12–3.63 Å.
Volume 26.82 Å³/atom. Energy +75.8 meV/atom.

S29, with 60 atoms in the cell that was calculated:
P1; a 8.666, b 12.244, c 15.978, α 100.3, β 97.7, γ 100.3
Y 0.666 0.508 0.067
Y 0.465 0.861 0.894
Y 0.337 0.410 0.872
Y 0.297 0.090 0.028
Y 0.822 0.849 0.404
Y 0.124 0.198 0.228
Y 0.502 0.743 0.203
Y 0.467 0.436 0.362
Y 0.168 0.076 0.536
Y 0.793 0.536 0.558
Y 0.731 0.065 0.793
Y 0.026 0.193 0.730
Y 0.624 0.749 0.691
Y 0.155 0.509 0.068
Y 0.947 0.862 0.894
Y 0.837 0.410 0.868
Y 0.798 0.088 0.035
Y 0.336 0.847 0.406
Y 0.621 0.197 0.227
Y 0.005 0.745 0.205
Y 0.968 0.438 0.363
Y 0.671 0.083 0.536
Y 0.469 0.192 0.730
Y 0.132 0.760 0.694
Ta 0.731 0.803 0.049
Ta 0.649 0.635 0.881
Ta 0.361 0.608 0.777
Ta 0.429 0.662 0.991
Ta 0.401 0.140 0.384
Ta 0.813 0.971 0.216
Ta 0.526 0.940 0.105
Ta 0.100 0.003 0.329
Ta 0.566 0.471 0.713
Ta 0.483 0.309 0.547
Ta 0.193 0.271 0.434
Ta 0.266 0.330 0.660
Ta 0.229 0.801 0.049
Ta 0.143 0.635 0.881
Ta 0.862 0.607 0.767
Ta 0.931 0.663 0.994
Ta 0.894 0.139 0.384
Ta 0.314 0.970 0.217
Ta 0.031 0.942 0.106
Ta 0.596 0.998 0.326
Ta 0.061 0.471 0.713
Ta 0.978 0.308 0.547
Ta 0.697 0.284 0.438
Ta 0.765 0.332 0.659
Po 0.574 0.244 0.935
Po 0.389 0.344 0.147
Po 0.734 0.596 0.275
Po 0.566 0.688 0.484
Po 0.893 0.939 0.629
Po 0.049 0.244 0.935
Po 0.891 0.344 0.153
Po 0.235 0.596 0.278
Po 0.055 0.701 0.486
Po 0.419 0.937 0.626
Po 0.273 0.509 0.568
Po 0.225 0.006 0.821
Y has 3 to 13 neighbours at 2.90–3.91 Å (uncounted ones from 3.39); Ta has 9 to 12 neighbours at 2.71–3.59 Å (uncounted ones from 3.15); Po has 5 to 7 neighbours at 2.85–3.51 Å (uncounted ones from 3.58, among them Po).
Volume 26.95 Å³/atom. Energy +75.9 meV/atom.

S30, with 20 atoms in the cell that was calculated:
P1; a 7.481, b 7.484, c 10.010, α 76.9, β 77.0, γ 78.9
Y 0.034 0.342 0.751
Y 0.903 0.211 0.268
Y 0.563 0.276 0.817
Y 0.374 0.276 0.202
Y 0.403 0.711 0.274
Y 0.534 0.842 0.744
Y 0.969 0.681 0.200
Y 0.969 0.871 0.817
Ta 0.469 0.276 0.509
Ta 0.222 0.023 0.509
Ta 0.969 0.776 0.509
Ta 0.614 0.922 0.422
Ta 0.323 0.630 0.595
Ta 0.717 0.528 0.509
Ta 0.113 0.421 0.439
Ta 0.825 0.133 0.580
Po 0.719 0.526 0.009
Po 0.219 0.026 0.009
Po 0.243 0.550 0.917
Po 0.695 0.003 0.102
Y has 6 to 10 neighbours at 2.97–3.79 Å (uncounted ones from 3.33); Ta has 11 or 12 neighbours at 2.85–3.65 Å; Po has 7 or 8 neighbours at 2.98–3.48 Å.
Volume 26.30 Å³/atom. Energy +76.6 meV/atom.

S31, with 60 atoms in the cell that was calculated:
P1; a 4.330, b 11.903, c 33.099, α 87.4, β 86.3, γ 90.0
Y 0.096 0.349 0.816
Y 0.025 0.328 0.956
Y 0.645 0.111 0.713
Y 0.536 0.082 0.933
Y 0.795 0.398 0.419
Y 0.722 0.379 0.568
Y 0.310 0.154 0.388
Y 0.235 0.134 0.540
Y 0.444 0.310 0.118
Y 0.378 0.420 0.253
Y 0.958 0.063 0.091
Y 0.891 0.167 0.227
Y 0.097 0.848 0.816
Y 0.025 0.831 0.956
Y 0.658 0.613 0.700
Y 0.541 0.584 0.919
Y 0.794 0.899 0.419
Y 0.722 0.881 0.568
Y 0.311 0.654 0.388
Y 0.236 0.634 0.537
Y 0.445 0.809 0.118
Y 0.378 0.920 0.253
Y 0.958 0.563 0.089
Y 0.891 0.667 0.226
Ta 0.675 0.365 0.662
Ta 0.491 0.448 0.022
Ta 0.491 0.197 0.024
Ta 0.004 0.074 0.998
Ta 0.331 0.408 0.347
Ta 0.189 0.495 0.633
Ta 0.187 0.247 0.637
Ta 0.698 0.125 0.614
Ta 0.978 0.320 0.050
Ta 0.845 0.035 0.318
Ta 0.845 0.289 0.319
Ta 0.357 0.166 0.295
Ta 0.675 0.872 0.662
Ta 0.491 0.945 0.024
Ta 0.492 0.695 0.022
Ta 0.005 0.575 0.994
Ta 0.331 0.908 0.347
Ta 0.187 0.996 0.637
Ta 0.189 0.749 0.634
Ta 0.701 0.625 0.608
Ta 0.978 0.815 0.050
Ta 0.845 0.535 0.317
Ta 0.845 0.789 0.318
Ta 0.357 0.666 0.295
Po 0.562 0.316 0.883
Po 0.105 0.102 0.789
Po 0.257 0.388 0.498
Po 0.776 0.144 0.458
Po 0.628 0.379 0.749
Po 0.421 0.054 0.164
Po 0.562 0.861 0.883
Po 0.077 0.595 0.843
Po 0.257 0.890 0.498
Po 0.776 0.644 0.458
Po 0.628 0.835 0.750
Po 0.422 0.554 0.163
Y has 6 to 13 neighbours at 3.03–3.89 Å; Ta has 9 to 12 neighbours at 2.73–3.54 Å (uncounted ones from 3.41); Po has 4 to 7 neighbours at 2.91–3.46 Å.
Volume 28.34 Å³/atom. Energy +76.6 meV/atom.

S32, with 30 atoms in the cell that was calculated:
P1; a 4.365, b 10.460, c 18.392, α 88.4, β 90.0, γ 78.0
Y 0.335 0.332 0.886
Y 0.796 0.410 0.718
Y 0.098 0.805 0.883
Y 0.974 0.053 0.640
Y 0.350 0.302 0.546
Y 0.566 0.867 0.372
Y 0.801 0.400 0.380
Y 0.116 0.768 0.535
Y 0.346 0.310 0.217
Y 0.558 0.885 0.054
Y 0.790 0.421 0.049
Y 0.111 0.779 0.213
Ta 0.944 0.112 0.974
Ta 0.486 0.028 0.896
Ta 0.406 0.189 0.727
Ta 0.941 0.118 0.813
Ta 0.533 0.937 0.758
Ta 0.497 0.006 0.522
Ta 0.416 0.168 0.383
Ta 0.960 0.080 0.459
Ta 0.954 0.092 0.295
Ta 0.495 0.010 0.215
Ta 0.406 0.189 0.052
Ta 0.950 0.099 0.134
Po 0.129 0.744 0.709
Po 0.722 0.557 0.873
Po 0.180 0.642 0.378
Po 0.737 0.529 0.553
Po 0.170 0.663 0.045
Po 0.734 0.534 0.213
Y has 8 to 13 neighbours at 3.06–3.96 Å (uncounted ones from 3.94); Ta has 9 to 12 neighbours at 2.58–3.59 Å (uncounted ones from 3.46); Po has 5 or 6 neighbours at 3.09–3.48 Å.
Volume 27.37 Å³/atom. Energy +80.4 meV/atom.

S33, with 30 atoms in the cell that was calculated:
P1; a 4.331, b 12.035, c 16.220, α 98.3, β 97.7, γ 100.3
Y 0.972 0.712 0.232
Y 0.279 0.183 0.375
Y 0.015 0.600 0.429
Y 0.597 0.948 0.249
Y 0.016 0.154 0.879
Y 0.609 0.512 0.704
Y 0.335 0.925 0.745
Y 0.927 0.280 0.574
Y 0.341 0.478 0.203
Y 0.936 0.839 0.032
Y 0.665 0.252 0.079
Y 0.253 0.609 0.897
Ta 0.740 0.028 0.454
Ta 0.149 0.893 0.405
Ta 0.567 0.766 0.371
Ta 0.700 0.854 0.547
Ta 0.068 0.356 0.779
Ta 0.471 0.215 0.726
Ta 0.308 0.054 0.563
Ta 0.871 0.073 0.669
Ta 0.385 0.674 0.097
Ta 0.797 0.545 0.051
Ta 0.633 0.380 0.887
Ta 0.203 0.408 0.999
Po 0.158 0.703 0.615
Po 0.127 0.089 0.167
Po 0.480 0.006 0.955
Po 0.466 0.433 0.500
Po 0.819 0.347 0.291
Po 0.792 0.761 0.826
Y has 8 to 13 neighbours at 3.04–3.88 Å (uncounted ones from 3.60); Ta has 7 to 12 neighbours at 2.64–3.59 Å (uncounted ones from 3.12, among them Po); Po has 6 neighbours at 3.04–3.60 Å.
Volume 27.07 Å³/atom. Energy +81.1 meV/atom.

S34, with 40 atoms in the cell that was calculated:
P1; a 10.545, b 10.546, c 12.145, α 96.5, β 114.3, γ 111.9
Y 0.917 0.750 0.785
Y 0.428 0.158 0.210
Y 0.764 0.330 0.704
Y 0.525 0.427 0.506
Y 0.166 0.498 0.776
Y 0.686 0.898 0.215
Y 0.987 0.084 0.682
Y 0.874 0.312 0.305
Y 0.419 0.250 0.775
Y 0.924 0.658 0.214
Y 0.227 0.843 0.682
Y 0.116 0.065 0.305
Y 0.671 0.001 0.787
Y 0.186 0.402 0.212
Y 0.482 0.616 0.707
Y 0.359 0.824 0.304
Ta 0.051 0.581 0.001
Ta 0.809 0.326 0.000
Ta 0.602 0.355 0.068
Ta 0.745 0.541 0.912
Ta 0.298 0.324 0.986
Ta 0.052 0.077 0.998
Ta 0.853 0.106 0.083
Ta 0.010 0.300 0.918
Ta 0.554 0.081 0.999
Ta 0.294 0.834 0.000
Ta 0.098 0.859 0.083
Ta 0.252 0.050 0.911
Ta 0.796 0.825 0.998
Ta 0.548 0.576 0.992
Ta 0.343 0.610 0.067
Ta 0.490 0.800 0.921
Po 0.548 0.513 0.251
Po 0.889 0.532 0.558
Po 0.704 0.115 0.432
Po 0.180 0.306 0.548
Po 0.958 0.874 0.442
Po 0.418 0.062 0.553
Po 0.195 0.622 0.431
Po 0.644 0.780 0.560
Y has 6 to 14 neighbours at 2.97–3.94 Å (uncounted ones from 3.40); Ta has 9 to 12 neighbours at 2.69–3.58 Å (uncounted ones from 3.29); Po has 5 to 7 neighbours at 2.99–3.76 Å (uncounted ones from 3.75, among them Po).
Volume 27.11 Å³/atom. Energy +81.4 meV/atom.

S35, with 40 atoms in the cell that was calculated:
P1; a 7.399, b 7.487, c 20.300, α 87.1, β 80.6, γ 77.4
Y 0.000 0.953 0.132
Y 0.391 0.669 0.860
Y 0.561 0.116 0.653
Y 0.425 0.381 0.386
Y 0.923 0.527 0.858
Y 0.438 0.885 0.347
Y 0.072 0.125 0.613
Y 0.079 0.473 0.142
Y 0.575 0.619 0.614
Y 0.941 0.383 0.350
Y 0.537 0.787 0.101
Y 0.463 0.211 0.898
Y 0.999 0.047 0.868
Y 0.613 0.330 0.139
Y 0.927 0.876 0.388
Y 0.058 0.618 0.651
Ta 0.042 0.298 0.006
Ta 0.000 0.500 0.500
Ta 0.855 0.874 0.540
Ta 0.221 0.929 0.987
Ta 0.639 0.628 0.462
Ta 0.622 0.828 0.949
Ta 0.681 0.459 0.985
Ta 0.247 0.751 0.499
Ta 0.360 0.373 0.538
Ta 0.752 0.251 0.501
Ta 0.144 0.127 0.460
Ta 0.499 0.001 0.500
Ta 0.319 0.541 0.015
Ta 0.779 0.070 0.013
Ta 0.378 0.171 0.051
Ta 0.957 0.701 0.994
Po 0.261 0.867 0.723
Po 0.712 0.888 0.797
Po 0.219 0.626 0.273
Po 0.724 0.656 0.226
Po 0.781 0.373 0.728
Po 0.276 0.343 0.774
Po 0.289 0.111 0.202
Po 0.739 0.133 0.277
Y has 7 to 13 neighbours at 2.97–3.86 Å (uncounted ones from 3.34); Ta has 9 to 12 neighbours at 2.59–3.59 Å (uncounted ones from 3.51); Po has 5 or 6 neighbours at 2.97–3.53 Å (uncounted ones from 3.60).
Volume 27.06 Å³/atom. Energy +81.4 meV/atom.

S36, with 30 atoms in the cell that was calculated:
P1; a 4.348, b 5.957, c 32.899, α 87.3, β 86.3, γ 90.0
Y 0.091 0.713 0.814
Y 0.020 0.680 0.955
Y 0.645 0.240 0.713
Y 0.535 0.188 0.927
Y 0.791 0.813 0.420
Y 0.716 0.774 0.569
Y 0.306 0.322 0.389
Y 0.231 0.282 0.540
Y 0.440 0.638 0.117
Y 0.373 0.858 0.253
Y 0.954 0.145 0.090
Y 0.885 0.351 0.226
Ta 0.670 0.751 0.662
Ta 0.488 0.913 0.022
Ta 0.488 0.412 0.022
Ta 0.001 0.170 0.995
Ta 0.327 0.833 0.347
Ta 0.183 0.005 0.636
Ta 0.183 0.509 0.636
Ta 0.694 0.262 0.614
Ta 0.974 0.655 0.049
Ta 0.841 0.087 0.318
Ta 0.841 0.595 0.319
Ta 0.352 0.349 0.295
Po 0.556 0.699 0.882
Po 0.108 0.219 0.794
Po 0.251 0.793 0.498
Po 0.771 0.303 0.459
Po 0.625 0.731 0.748
Po 0.418 0.127 0.163
Y has 6 to 13 neighbours at 3.05–3.86 Å; Ta has 9 to 12 neighbours at 2.74–3.53 Å (uncounted ones from 3.41); Po has 4 to 7 neighbours at 2.83–3.45 Å.
Volume 28.31 Å³/atom. Energy +81.9 meV/atom.

S37, with 60 atoms in the cell that was calculated:
P1; a 8.735, b 12.156, c 16.144, α 98.8, β 97.7, γ 100.4
Y 0.671 0.504 0.068
Y 0.466 0.868 0.902
Y 0.340 0.400 0.872
Y 0.302 0.092 0.028
Y 0.832 0.847 0.400
Y 0.129 0.194 0.226
Y 0.506 0.741 0.202
Y 0.498 0.415 0.350
Y 0.178 0.075 0.536
Y 0.798 0.529 0.559
Y 0.491 0.190 0.727
Y 0.013 0.192 0.728
Y 0.657 0.759 0.698
Y 0.160 0.504 0.068
Y 0.966 0.864 0.900
Y 0.840 0.404 0.866
Y 0.806 0.091 0.035
Y 0.338 0.844 0.405
Y 0.623 0.186 0.224
Y 0.012 0.744 0.205
Y 0.927 0.414 0.350
Y 0.674 0.077 0.538
Y 0.264 0.519 0.457
Y 0.122 0.766 0.700
Ta 0.739 0.807 0.048
Ta 0.668 0.643 0.886
Ta 0.378 0.615 0.809
Ta 0.437 0.662 0.994
Ta 0.406 0.129 0.383
Ta 0.818 0.968 0.215
Ta 0.531 0.939 0.105
Ta 0.105 0.999 0.328
Ta 0.577 0.474 0.719
Ta 0.483 0.304 0.542
Ta 0.195 0.261 0.428
Ta 0.271 0.342 0.648
Ta 0.233 0.800 0.052
Ta 0.140 0.635 0.889
Ta 0.868 0.608 0.769
Ta 0.935 0.661 0.998
Ta 0.894 0.130 0.382
Ta 0.318 0.965 0.216
Ta 0.038 0.943 0.107
Ta 0.600 0.991 0.325
Ta 0.066 0.473 0.720
Ta 0.985 0.304 0.541
Ta 0.699 0.272 0.436
Ta 0.770 0.334 0.656
Po 0.576 0.246 0.936
Po 0.395 0.339 0.146
Po 0.739 0.594 0.272
Po 0.583 0.685 0.483
Po 0.907 0.936 0.621
Po 0.059 0.246 0.937
Po 0.893 0.339 0.149
Po 0.238 0.588 0.277
Po 0.050 0.692 0.484
Po 0.416 0.927 0.622
Po 0.327 0.585 0.637
Po 0.232 0.009 0.821
Y has 7 to 13 neighbours at 2.83–3.94 Å (uncounted ones from 3.39); Ta has 9 to 12 neighbours at 2.61–3.60 Å (uncounted ones from 3.44); Po has 6 or 7 neighbours at 2.71–3.62 Å.
Volume 27.38 Å³/atom. Energy +82.2 meV/atom.
